# The electronic structure of In3Ag3N4O16, state by state

The nominal charges in In3Ag3N4O16 are In +3, Ag +1, N +5 and O -2. A search with a learned interatomic potential found its low states, of which a few were chosen to stand for the rest. The states were relaxed in DFT (VASP 6.6.1, r²SCAN+rVV10, PAW, a cutoff of 600 eV, no spin-orbit coupling and no U), keeping their symmetry. They were picked by the potential's energies, as the lowest states of the close polymorphs and of some unlike ones, so some low states are left out. The relaxations used a coarser k-mesh than the final energies and bands. A structure is given by its space group, its conventional cell in Å and degrees, and one atom of each site, with its Wyckoff position and fractional coordinates. Wave vectors and meshes refer to the primitive cell that was calculated, which isn't always the one printed. An atom's neighbours are those within 1.2 times the distance of its nearest, with each distance scaled by the two atoms' covalent radii, and any within the sum of those radii.

S1, an ordered state, has 52 atoms in the cell that was calculated.
Its relaxation, from the learned potential's structure, with the volume in Å³/atom, the pressure in GPa, the largest force in eV/Å and the energy in meV/atom above the last step's:
13.318 +0.68 0.444 +1.49
13.053 +1.56 0.447 +1.94
13.231 +0.13 0.232 +0.65
13.186 -0.34 0.217 +0.61
13.218 -0.25 0.120 +0.28
13.241 +0.19 0.190 +0.41
13.238 -0.07 0.105 +0.07
13.215 -0.06 0.131 +0.18
13.217 -0.11 0.098 +0.01
13.202 -0.14 0.070 +0.09
13.215 -0.07 0.038 0.00
Relaxed:
P1; a 5.843, b 10.549, c 11.777, α 108.5, β 92.5, γ 91.2
In 0.813 0.602 0.235
In 0.903 0.878 0.177
In 0.429 0.107 0.277
In 0.838 0.223 0.157
In 0.313 0.395 0.256
In 0.365 0.759 0.253
Ag 0.758 0.707 0.663
Ag 0.018 0.104 0.595
Ag 0.486 0.930 0.974
Ag 0.507 0.374 0.768
Ag 0.841 0.377 0.456
Ag 0.111 0.479 0.012
N 0.522 0.136 0.522
N 0.908 0.161 0.874
N 0.422 0.219 0.953
N 0.056 0.785 0.478
N 0.339 0.542 0.532
N 0.571 0.627 0.976
N 0.017 0.839 0.893
N 0.990 0.441 0.724
O 0.058 0.685 0.148
O 0.681 0.108 0.449
O 0.700 0.032 0.158
O 0.946 0.075 0.778
O 0.326 0.154 0.481
O 0.557 0.742 0.054
O 0.559 0.146 0.629
O 0.838 0.274 0.880
O 0.712 0.808 0.294
O 0.232 0.939 0.253
O 0.314 0.295 0.909
O 0.225 0.837 0.446
O 0.459 0.104 0.891
O 0.948 0.852 0.563
O 0.079 0.877 0.004
O 0.999 0.663 0.424
O 0.155 0.209 0.235
O 0.534 0.574 0.505
O 0.466 0.566 0.247
O 0.653 0.534 0.008
O 0.229 0.444 0.453
O 0.947 0.131 0.970
O 0.256 0.600 0.627
O 0.498 0.609 0.872
O 0.607 0.294 0.298
O 0.974 0.422 0.187
O 0.160 0.835 0.819
O 0.124 0.351 0.676
O 0.809 0.806 0.863
O 0.030 0.523 0.824
O 0.492 0.264 0.064
O 0.804 0.448 0.664
In has 5 or 6 O at 2.03–2.40 Å (uncounted ones from 2.45); Ag has 3 to 6 O at 2.19–2.75 Å (uncounted ones from 2.71); N has 3 O at 1.22–1.29 Å.
By those neighbours, the In polyhedra share corners and edges with one another and form sheets; the Ag polyhedra share corners with one another and form chains; no two N share an anion. All the bonds between cations and anions together form a three-dimensional network.

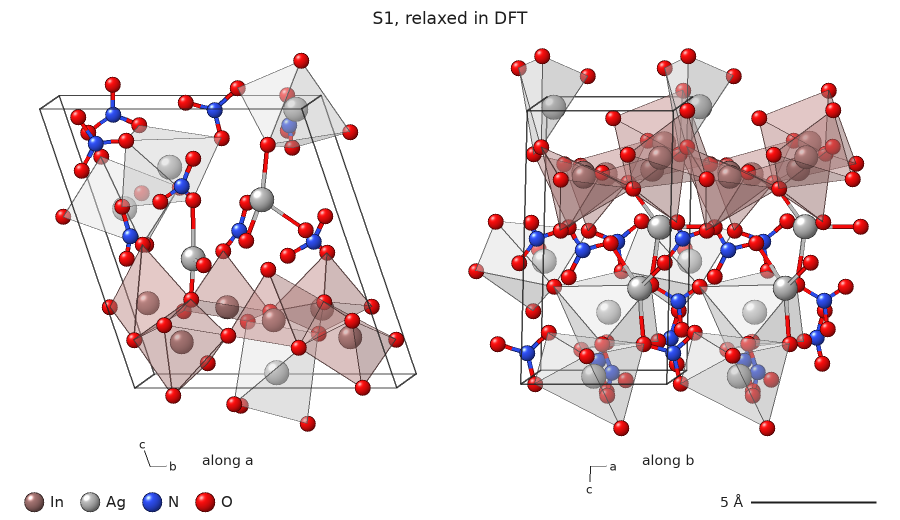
S1, relaxed in DFT, seen along a (left) and along b (right), with its conventional cell outlined. Polyhedra are drawn round In and Ag where four to nine neighbours enclose it.

Volume 13.21 Å³/atom. Energy +4.5 meV/atom above DFT's lowest, where the learned potential had 0.0 above its own lowest of these.
On the final k-mesh, 4×3×2, the largest force is 0.043 eV/Å.
The gap is 1.77 eV, and direct.
The valence top lies at k = (0.000, 0.000, 0.000) in the calculated cell's axes, and is 58% Ag d and 39% O p. Its inverse masses along x, y and z are 0.16, 0.20 and 0.15 per electron mass.
The conduction bottom lies at k = (0.000, 0.000, 0.000) in the calculated cell's axes, and is 51% In s, 22% O s, 12% O p, 6% Ag s and 4% N p. Its inverse masses along x, y and z are 2.13, 2.26 and 0.86 per electron mass.
The relaxation and the bands in r²SCAN+rVV10 took 10126 s on 16 CPU cores (AMD EPYC).
In our DFT code, on that code's own k-mesh, r²SCAN without rVV10 gives a gap of 1.82 eV and the hybrid with 27.7% exact exchange 4.31 eV. That share is 1/ε∞, with ε∞ = 3.61 from r²SCAN's linear response for S7, since this one's own ε∞ wasn't calculated. Adding the shift gives 4.27 eV.
The density of states per eV and atom, smeared by 0.1 eV, against the energy in eV from the valence top. An orbital's share counts only what lies in the atoms' spheres. Energies with no states are left out. Columns: total, N p, O p, Ag d, In s.
-6.2: 0.03 0.00 0.01 0.00 0.01
-6.0: 0.15 0.00 0.07 0.00 0.04
-5.8: 0.15 0.00 0.07 0.00 0.04
-5.6: 0.14 0.00 0.06 0.00 0.03
-5.4: 0.20 0.00 0.09 0.00 0.05
-5.2: 0.13 0.00 0.06 0.00 0.03
-5.0: 0.14 0.00 0.07 0.00 0.02
-4.8: 0.22 0.00 0.12 0.01 0.02
-4.6: 0.41 0.00 0.23 0.02 0.01
-4.4: 0.62 0.00 0.36 0.05 0.01
-4.2: 0.67 0.00 0.40 0.05 0.01
-4.0: 0.76 0.01 0.46 0.06 0.01
-3.8: 0.86 0.01 0.53 0.07 0.01
-3.6: 0.83 0.00 0.52 0.06 0.01
-3.4: 0.84 0.00 0.53 0.07 0.01
-3.2: 0.86 0.00 0.55 0.08 0.01
-3.0: 0.81 0.00 0.52 0.08 0.01
-2.8: 0.66 0.00 0.41 0.07 0.01
-2.6: 0.54 0.00 0.31 0.09 0.00
-2.4: 0.66 0.00 0.35 0.15 0.00
-2.2: 0.76 0.00 0.38 0.21 0.00
-2.0: 0.94 0.00 0.31 0.44 0.00
-1.8: 1.34 0.00 0.33 0.78 0.00
-1.6: 1.17 0.00 0.29 0.68 0.00
-1.4: 1.07 0.00 0.32 0.56 0.00
-1.2: 0.84 0.00 0.29 0.41 0.00
-1.0: 0.62 0.00 0.23 0.28 0.00
-0.8: 0.60 0.00 0.24 0.25 0.00
-0.6: 0.43 0.00 0.16 0.20 0.00
-0.4: 0.23 0.00 0.08 0.12 0.00
-0.2: 0.20 0.00 0.07 0.10 0.00
0.0: 0.18 0.00 0.06 0.09 0.00
0.2: 0.01 0.00 0.00 0.01 0.00
1.8: 0.01 0.00 0.00 0.00 0.00
2.0: 0.03 0.01 0.01 0.00 0.01
2.2: 0.19 0.05 0.06 0.00 0.01
2.4: 0.33 0.10 0.12 0.01 0.01
2.6: 0.37 0.12 0.14 0.01 0.01
2.8: 0.30 0.09 0.11 0.01 0.01
3.0: 0.35 0.11 0.13 0.01 0.01
3.2: 0.10 0.02 0.04 0.00 0.01
3.4: 0.04 0.00 0.01 0.00 0.01
3.6: 0.04 0.00 0.01 0.00 0.01
3.8: 0.09 0.00 0.02 0.00 0.01
4.0: 0.08 0.00 0.02 0.00 0.01
4.2: 0.10 0.00 0.02 0.00 0.02
4.4: 0.14 0.00 0.03 0.00 0.02
4.6: 0.14 0.00 0.03 0.00 0.02
4.8: 0.15 0.00 0.03 0.00 0.02
5.0: 0.17 0.00 0.03 0.00 0.02
5.2: 0.18 0.00 0.04 0.00 0.03
5.4: 0.20 0.00 0.05 0.00 0.05
5.6: 0.24 0.00 0.06 0.00 0.06
5.8: 0.32 0.00 0.08 0.00 0.09
6.0: 0.23 0.00 0.06 0.00 0.08
6.2: 0.07 0.00 0.02 0.00 0.02
6.4: 0.10 0.00 0.01 0.00 0.01
6.6: 0.19 0.00 0.02 0.00 0.01
6.8: 0.24 0.00 0.03 0.00 0.01
7.0: 0.23 0.00 0.03 0.00 0.01
7.2: 0.23 0.00 0.03 0.00 0.01
7.4: 0.28 0.00 0.04 0.00 0.01
7.6: 0.27 0.00 0.04 0.00 0.01
7.8: 0.24 0.00 0.04 0.00 0.01
8.0: 0.32 0.00 0.06 0.00 0.01
8.2: 0.38 0.01 0.08 0.00 0.01
8.4: 0.34 0.01 0.07 0.00 0.01
8.6: 0.34 0.01 0.07 0.00 0.01
8.8: 0.37 0.01 0.08 0.00 0.01
9.0: 0.33 0.01 0.07 0.00 0.01
9.2: 0.31 0.01 0.06 0.00 0.01
9.4: 0.34 0.01 0.06 0.00 0.01
9.6: 0.25 0.01 0.04 0.00 0.01
9.8: 0.28 0.01 0.05 0.00 0.01
10.0: 0.30 0.01 0.05 0.00 0.01
10.2: 0.33 0.01 0.05 0.00 0.01
10.4: 0.31 0.01 0.05 0.00 0.01
10.6: 0.27 0.01 0.04 0.00 0.00
10.8: 0.24 0.01 0.03 0.00 0.00
11.0: 0.24 0.01 0.03 0.00 0.00

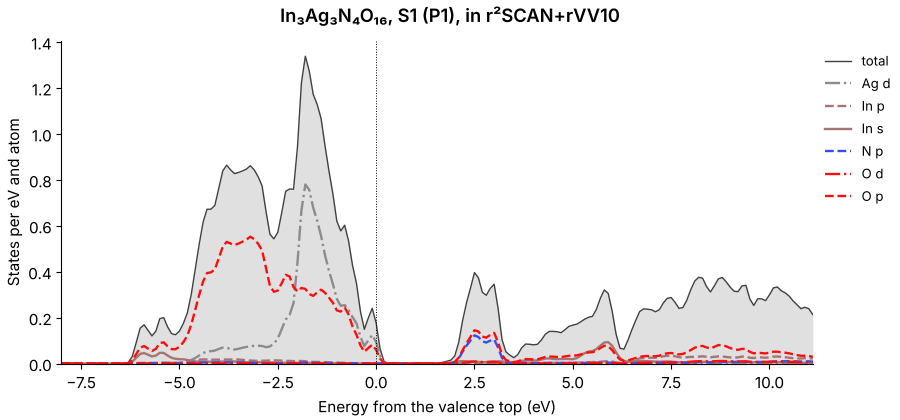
Density of states of S1, smeared by 0.1 eV. The gap on the k-mesh is 1.77 eV. The valence top has most weight on Ag d, and the conduction bottom on In s. No bands along a path were calculated for this cell of 52 atoms.

S10, an ordered state, has 26 atoms in the cell that was calculated.
Its relaxation, from the learned potential's structure, with the volume in Å³/atom, the pressure in GPa, the largest force in eV/Å and the energy in meV/atom above the last step's:
12.462 +0.75 0.345 +1.76
12.225 +1.68 0.342 +1.91
12.351 +0.05 0.127 +0.49
12.295 -0.25 0.302 +0.55
12.349 -0.20 0.134 +0.34
12.326 -0.26 0.249 +0.64
12.316 -0.01 0.145 +0.15
12.349 -0.19 0.256 +0.29
12.341 -0.08 0.039 0.00
Relaxed:
P1; a 3.384, b 9.406, c 10.392, α 93.2, β 99.3, γ 99.5
In 0.549 0.738 0.571
In 0.946 0.453 0.643
In 0.247 0.096 0.619
Ag 0.811 0.541 0.277
Ag 0.543 0.643 0.929
Ag 0.023 0.079 0.111
N 0.550 0.829 0.241
N 0.993 0.389 0.011
N 0.171 0.918 0.854
N 0.317 0.273 0.380
O 0.109 0.364 0.907
O 0.822 0.237 0.645
O 0.458 0.291 0.278
O 0.668 0.956 0.587
O 0.535 0.960 0.241
O 0.170 0.148 0.404
O 0.057 0.520 0.063
O 0.811 0.293 0.069
O 0.295 0.048 0.837
O 0.036 0.888 0.957
O 0.532 0.565 0.714
O 0.698 0.766 0.155
O 0.320 0.382 0.458
O 0.967 0.625 0.509
O 0.182 0.817 0.772
O 0.415 0.756 0.328
In has 4 or 6 O at 2.01–2.32 Å; Ag has 5 or 6 O at 2.29–2.68 Å (uncounted ones from 2.77); N has 3 O at 1.23–1.29 Å.
By those neighbours, the In polyhedra share corners and edges with one another and form sheets; the Ag polyhedra share corners and edges with one another and form sheets; no two N share an anion. All the bonds between cations and anions together form a three-dimensional network.

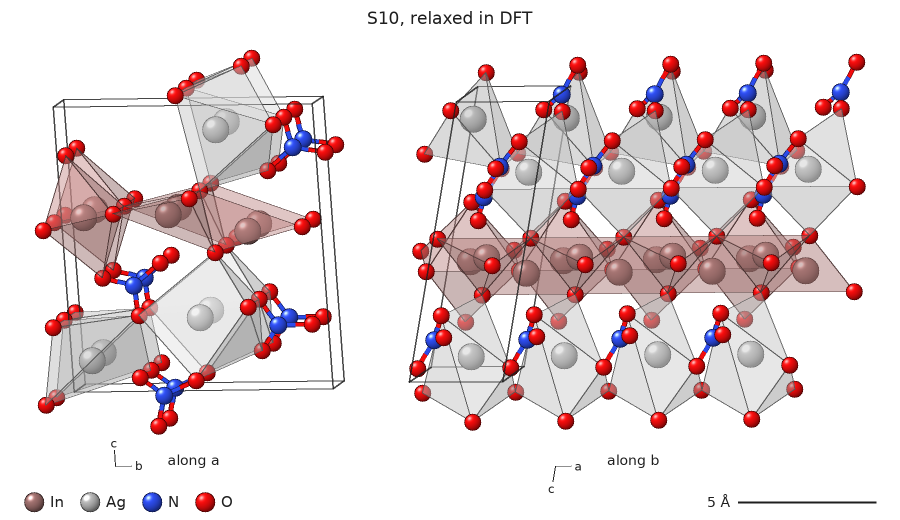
S10, relaxed in DFT, seen along a (left) and along b (right), with its conventional cell outlined. Polyhedra are drawn round In and Ag.

Volume 12.34 Å³/atom. Energy +1.4 meV/atom above DFT's lowest, where the learned potential had +2.9 above its own lowest of these.
On the final k-mesh, 7×3×3, the largest force is 0.038 eV/Å.
The gap is 1.86 eV, and the smallest direct one 1.98 eV.
The valence top lies at U, and is 55% Ag d and 43% O p. Its inverse masses along x, y and z are 0.08, 0.49 and 0.15 per electron mass.
The conduction bottom lies at Γ, and is 51% In s, 20% O s, 15% O p, 5% N p and 4% Ag s. Its inverse masses along x, y and z are 1.74, 2.67 and 0.51 per electron mass.
The relaxation and the bands in r²SCAN+rVV10 took 2052 s on 16 CPU cores (AMD EPYC).
In our DFT code, on that code's own k-mesh, r²SCAN without rVV10 gives a gap of 1.92 eV and the hybrid with 27.7% exact exchange 4.52 eV. That share is 1/ε∞, with ε∞ = 3.61 from r²SCAN's linear response for S7, since this one's own ε∞ wasn't calculated. Adding the shift gives 4.46 eV.
The bands nearest the valence top, in eV from it:
Γ: -0.93 -0.81 -0.78 -0.68 -0.41 -0.41 -0.27 -0.11 1.87 2.73 2.79 3.18 3.34 4.36 4.59 4.72
X: -0.88 -0.83 -0.77 -0.68 -0.56 -0.41 -0.20 -0.07 1.95 2.69 2.89 3.12 3.50 3.86 4.60 4.73
Y: -0.90 -0.84 -0.74 -0.68 -0.39 -0.36 -0.24 -0.12 2.47 2.74 2.89 3.21 3.33 3.38 4.55 4.76
Z: -0.89 -0.86 -0.71 -0.66 -0.50 -0.44 -0.24 -0.02 2.38 2.71 3.24 3.38 5.64 5.75 6.26 6.43
R: -0.89 -0.84 -0.77 -0.66 -0.51 -0.33 -0.23 -0.12 2.52 2.67 3.21 3.31 5.55 6.08 6.13 6.42
T: -0.89 -0.83 -0.79 -0.60 -0.51 -0.34 -0.24 -0.13 2.50 2.66 3.25 3.30 5.56 6.06 6.11 6.44
U: -0.88 -0.87 -0.71 -0.66 -0.56 -0.43 -0.22 0.01 2.48 2.59 3.24 3.39 5.64 5.75 6.27 6.63
V: -0.94 -0.82 -0.74 -0.71 -0.41 -0.34 -0.32 -0.06 2.48 2.71 2.88 3.15 3.54 3.66 4.12 4.39
0.2 of the way from Γ to X: -0.92 -0.81 -0.78 -0.68 -0.44 -0.40 -0.26 -0.10 1.88 2.72 2.80 3.18 3.34 4.31 4.59 4.72
0.4 of the way from Γ to X: -0.91 -0.82 -0.78 -0.68 -0.48 -0.40 -0.23 -0.10 1.90 2.71 2.83 3.17 3.37 4.18 4.60 4.72
0.6 of the way from Γ to X: -0.89 -0.83 -0.77 -0.68 -0.52 -0.41 -0.21 -0.08 1.92 2.70 2.86 3.15 3.41 4.04 4.60 4.73
0.8 of the way from Γ to X: -0.88 -0.83 -0.77 -0.68 -0.55 -0.41 -0.20 -0.07 1.94 2.69 2.88 3.13 3.47 3.91 4.60 4.73
0.2 of the way from Y to Γ: -0.90 -0.84 -0.75 -0.68 -0.40 -0.36 -0.24 -0.12 2.39 2.74 2.85 3.22 3.32 3.51 4.52 4.79
0.4 of the way from Y to Γ: -0.90 -0.84 -0.76 -0.67 -0.40 -0.38 -0.25 -0.12 2.22 2.73 2.82 3.21 3.33 3.77 4.48 4.80
0.6 of the way from Y to Γ: -0.91 -0.83 -0.77 -0.67 -0.41 -0.39 -0.26 -0.11 2.04 2.73 2.80 3.20 3.33 4.06 4.44 4.80
0.8 of the way from Y to Γ: -0.92 -0.81 -0.78 -0.67 -0.41 -0.40 -0.27 -0.11 1.92 2.73 2.79 3.19 3.33 4.31 4.45 4.78
0.2 of the way from Γ to Z: -0.95 -0.93 -0.80 -0.68 -0.46 -0.37 -0.24 -0.10 2.10 2.68 2.82 3.17 3.41 4.47 4.71 4.83
0.4 of the way from Γ to Z: -0.97 -0.91 -0.80 -0.67 -0.51 -0.36 -0.21 -0.06 2.38 2.63 3.02 3.24 3.63 4.79 5.02 5.08
0.6 of the way from Γ to Z: -0.97 -0.86 -0.79 -0.66 -0.54 -0.37 -0.21 -0.03 2.40 2.65 3.15 3.33 4.28 5.25 5.40 5.49
0.8 of the way from Γ to Z: -0.92 -0.87 -0.73 -0.66 -0.53 -0.41 -0.23 -0.01 2.38 2.69 3.22 3.37 5.10 5.76 5.85 5.98
0.2 of the way from R to Γ: -0.92 -0.86 -0.78 -0.68 -0.51 -0.32 -0.20 -0.12 2.50 2.65 3.18 3.32 5.17 5.66 5.88 6.07
0.4 of the way from R to Γ: -0.97 -0.84 -0.80 -0.71 -0.48 -0.32 -0.20 -0.10 2.43 2.61 3.11 3.32 4.43 5.02 5.42 5.55
0.6 of the way from R to Γ: -1.00 -0.84 -0.80 -0.72 -0.46 -0.34 -0.22 -0.10 2.30 2.62 3.02 3.25 3.78 4.61 4.98 5.16
0.8 of the way from R to Γ: -0.96 -0.89 -0.80 -0.70 -0.43 -0.37 -0.25 -0.10 2.04 2.68 2.85 3.18 3.46 4.41 4.66 4.88
0.2 of the way from Γ to T: -0.96 -0.89 -0.79 -0.70 -0.47 -0.38 -0.22 -0.10 2.08 2.69 2.83 3.16 3.42 4.48 4.64 4.87
0.4 of the way from Γ to T: -0.98 -0.85 -0.79 -0.72 -0.50 -0.35 -0.18 -0.09 2.33 2.65 3.03 3.24 3.65 4.79 4.89 5.14
0.6 of the way from Γ to T: -0.97 -0.86 -0.79 -0.68 -0.52 -0.33 -0.20 -0.07 2.40 2.67 3.12 3.33 4.33 5.22 5.30 5.52
0.8 of the way from Γ to T: -0.92 -0.86 -0.78 -0.62 -0.52 -0.34 -0.24 -0.09 2.46 2.67 3.20 3.33 5.13 5.73 5.85 5.98
0.2 of the way from U to Γ: -0.91 -0.88 -0.72 -0.67 -0.55 -0.40 -0.22 -0.01 2.47 2.58 3.21 3.38 5.16 5.72 5.77 6.04
0.4 of the way from U to Γ: -0.96 -0.88 -0.77 -0.67 -0.51 -0.36 -0.23 -0.03 2.43 2.58 3.14 3.35 4.40 5.05 5.42 5.56
0.6 of the way from U to Γ: -0.99 -0.90 -0.79 -0.67 -0.47 -0.35 -0.25 -0.07 2.34 2.60 3.02 3.26 3.75 4.61 5.01 5.21
0.8 of the way from U to Γ: -0.95 -0.92 -0.79 -0.68 -0.43 -0.37 -0.27 -0.09 2.07 2.67 2.84 3.19 3.45 4.40 4.72 4.87
0.2 of the way from Γ to V: -0.92 -0.81 -0.77 -0.68 -0.42 -0.39 -0.27 -0.10 1.92 2.73 2.79 3.18 3.35 4.31 4.40 4.78
0.4 of the way from Γ to V: -0.91 -0.83 -0.76 -0.68 -0.42 -0.39 -0.27 -0.10 2.06 2.73 2.82 3.18 3.38 4.12 4.24 4.75
0.6 of the way from Γ to V: -0.92 -0.83 -0.75 -0.68 -0.40 -0.39 -0.28 -0.08 2.24 2.73 2.84 3.17 3.43 3.89 4.16 4.62
0.8 of the way from Γ to V: -0.93 -0.82 -0.74 -0.70 -0.41 -0.36 -0.30 -0.07 2.40 2.72 2.87 3.16 3.50 3.72 4.12 4.47
The density of states per eV and atom, smeared by 0.1 eV, against the energy in eV from the valence top. An orbital's share counts only what lies in the atoms' spheres. Energies with no states are left out. Columns: total, N p, O p, Ag d, In s, In p.
-8.0: 0.38 0.10 0.17 0.00 0.00 0.00
-7.8: 0.02 0.01 0.01 0.00 0.00 0.00
-5.8: 0.03 0.00 0.01 0.00 0.01 0.00
-5.6: 0.14 0.00 0.06 0.00 0.04 0.00
-5.4: 0.19 0.00 0.09 0.00 0.05 0.00
-5.2: 0.23 0.00 0.11 0.00 0.06 0.00
-5.0: 0.11 0.00 0.05 0.00 0.03 0.00
-4.8: 0.15 0.00 0.07 0.00 0.03 0.00
-4.6: 0.22 0.00 0.12 0.00 0.02 0.01
-4.4: 0.51 0.00 0.30 0.02 0.01 0.02
-4.2: 0.49 0.00 0.29 0.02 0.01 0.02
-4.0: 0.49 0.00 0.29 0.03 0.01 0.02
-3.8: 0.65 0.01 0.39 0.05 0.01 0.02
-3.6: 0.80 0.01 0.48 0.07 0.01 0.01
-3.4: 0.77 0.00 0.47 0.07 0.01 0.01
-3.2: 0.93 0.01 0.57 0.09 0.01 0.01
-3.0: 0.88 0.00 0.55 0.08 0.01 0.02
-2.8: 0.83 0.00 0.52 0.07 0.01 0.02
-2.6: 0.72 0.00 0.45 0.07 0.01 0.02
-2.4: 0.64 0.00 0.38 0.09 0.00 0.02
-2.2: 0.61 0.00 0.33 0.13 0.00 0.01
-2.0: 0.82 0.00 0.39 0.25 0.00 0.01
-1.8: 0.95 0.00 0.41 0.33 0.00 0.02
-1.6: 0.80 0.00 0.26 0.39 0.00 0.01
-1.4: 1.14 0.00 0.28 0.67 0.00 0.01
-1.2: 1.25 0.00 0.35 0.69 0.00 0.01
-1.0: 1.04 0.00 0.36 0.50 0.00 0.00
-0.8: 0.78 0.00 0.25 0.42 0.00 0.00
-0.6: 0.51 0.00 0.17 0.28 0.00 0.00
-0.4: 0.60 0.00 0.24 0.28 0.00 0.00
-0.2: 0.49 0.00 0.18 0.24 0.00 0.00
0.0: 0.26 0.00 0.10 0.13 0.00 0.00
0.2: 0.01 0.00 0.00 0.01 0.00 0.00
1.8: 0.01 0.00 0.00 0.00 0.00 0.00
2.0: 0.02 0.00 0.00 0.00 0.00 0.00
2.2: 0.08 0.02 0.02 0.00 0.01 0.00
2.4: 0.19 0.06 0.06 0.00 0.01 0.00
2.6: 0.32 0.10 0.12 0.00 0.01 0.00
2.8: 0.20 0.06 0.07 0.00 0.01 0.00
3.0: 0.15 0.04 0.05 0.00 0.01 0.00
3.2: 0.40 0.12 0.15 0.01 0.01 0.00
3.4: 0.26 0.08 0.10 0.00 0.01 0.00
3.6: 0.08 0.02 0.03 0.00 0.01 0.00
3.8: 0.04 0.00 0.01 0.00 0.01 0.00
4.0: 0.06 0.00 0.02 0.00 0.01 0.00
4.2: 0.11 0.01 0.03 0.00 0.02 0.00
4.4: 0.11 0.01 0.03 0.00 0.02 0.00
4.6: 0.12 0.00 0.03 0.00 0.02 0.00
4.8: 0.16 0.00 0.04 0.00 0.03 0.00
5.0: 0.15 0.00 0.03 0.00 0.02 0.00
5.2: 0.20 0.00 0.05 0.00 0.04 0.00
5.4: 0.24 0.00 0.06 0.00 0.05 0.01
5.6: 0.16 0.00 0.04 0.00 0.04 0.00
5.8: 0.19 0.00 0.05 0.00 0.06 0.01
6.0: 0.21 0.00 0.05 0.00 0.06 0.01
6.2: 0.21 0.00 0.05 0.00 0.06 0.00
6.4: 0.15 0.00 0.03 0.00 0.03 0.00
6.6: 0.09 0.00 0.02 0.00 0.01 0.01
6.8: 0.08 0.00 0.01 0.00 0.00 0.02
7.0: 0.12 0.00 0.02 0.00 0.00 0.02
7.2: 0.21 0.00 0.03 0.00 0.01 0.03
7.4: 0.24 0.00 0.04 0.00 0.01 0.03
7.6: 0.29 0.00 0.04 0.00 0.01 0.03
7.8: 0.26 0.00 0.04 0.00 0.01 0.02
8.0: 0.28 0.00 0.05 0.00 0.01 0.02
8.2: 0.23 0.00 0.05 0.00 0.01 0.02
8.4: 0.20 0.00 0.04 0.00 0.01 0.02
8.6: 0.21 0.00 0.04 0.00 0.01 0.03
8.8: 0.25 0.00 0.05 0.00 0.01 0.03
9.0: 0.28 0.00 0.06 0.00 0.01 0.03
9.2: 0.40 0.01 0.09 0.00 0.01 0.05
9.4: 0.41 0.01 0.09 0.00 0.01 0.05
9.6: 0.40 0.01 0.08 0.00 0.01 0.04
9.8: 0.38 0.01 0.07 0.00 0.01 0.03
10.0: 0.35 0.01 0.07 0.00 0.01 0.03
10.2: 0.38 0.01 0.07 0.00 0.01 0.04
10.4: 0.35 0.01 0.06 0.00 0.01 0.04
10.6: 0.36 0.01 0.06 0.00 0.01 0.04
10.8: 0.31 0.01 0.05 0.00 0.00 0.03
11.0: 0.32 0.01 0.05 0.00 0.00 0.03
11.2: 0.32 0.01 0.05 0.00 0.00 0.04
11.4: 0.33 0.01 0.05 0.00 0.00 0.04
11.6: 0.34 0.02 0.05 0.00 0.00 0.04
11.8: 0.29 0.02 0.04 0.00 0.00 0.04
12.0: 0.38 0.02 0.05 0.00 0.00 0.05
12.2: 0.43 0.02 0.06 0.00 0.00 0.06
12.4: 0.37 0.02 0.05 0.00 0.00 0.04
12.6: 0.30 0.02 0.04 0.00 0.00 0.04
12.8: 0.28 0.02 0.04 0.00 0.00 0.03
13.0: 0.30 0.03 0.04 0.00 0.00 0.03
13.2: 0.46 0.06 0.07 0.00 0.00 0.04
13.4: 0.44 0.06 0.07 0.00 0.00 0.04
13.6: 0.44 0.07 0.08 0.00 0.00 0.03
13.8: 0.47 0.08 0.09 0.00 0.00 0.03
14.0: 0.46 0.07 0.09 0.00 0.00 0.03

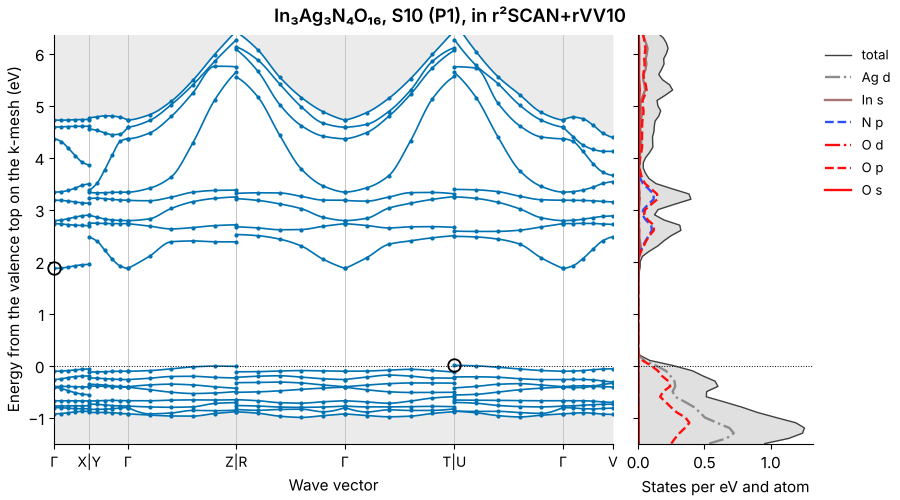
Bands and density of states of S10, in its cell of 26 atoms. The gap is 1.86 eV and indirect. The valence top lies at U with most weight on Ag d, and the conduction bottom at Γ with most on In s. Dots are calculated levels and lines join them in order of energy; only 16 bands round the valence top were kept, and any others lie in the grey areas. Rings mark the band edges.

S2, an ordered state, has 52 atoms in the cell that was calculated.
Its relaxation, from the learned potential's structure, with the volume in Å³/atom, the pressure in GPa, the largest force in eV/Å and the energy in meV/atom above the last step's:
13.262 +0.70 0.376 +1.69
13.008 +1.40 0.381 +2.10
13.159 -0.12 0.225 +0.75
13.152 -0.44 0.349 +0.67
13.204 -0.22 0.189 +0.50
13.196 +0.02 0.209 +0.40
13.159 -0.07 0.276 +0.36
13.186 -0.30 0.149 +0.35
13.190 -0.17 0.230 +0.22
13.193 -0.09 0.191 +0.15
13.183 -0.14 0.099 +0.11
13.183 -0.28 0.114 +0.13
13.170 -0.10 0.103 +0.03
13.184 -0.14 0.086 +0.06
13.182 -0.21 0.044 +0.02
13.171 -0.17 0.077 +0.02
13.164 -0.15 0.035 0.00
Relaxed:
P1; a 5.871, b 10.559, c 12.417, α 115.0, β 99.5, γ 90.9
In 0.656 0.604 0.225
In 0.745 0.885 0.188
In 0.288 0.121 0.276
In 0.667 0.218 0.155
In 0.164 0.406 0.257
In 0.223 0.772 0.261
Ag 0.725 0.741 0.654
Ag 0.922 0.130 0.666
Ag 0.313 0.908 0.963
Ag 0.329 0.329 0.767
Ag 0.736 0.420 0.460
Ag 0.932 0.466 0.014
N 0.445 0.172 0.517
N 0.664 0.118 0.875
N 0.193 0.188 0.937
N 0.980 0.816 0.482
N 0.235 0.585 0.534
N 0.361 0.603 0.976
N 0.813 0.809 0.912
N 0.789 0.430 0.709
O 0.893 0.684 0.152
O 0.569 0.122 0.437
O 0.531 0.028 0.159
O 0.681 0.030 0.774
O 0.259 0.219 0.493
O 0.359 0.729 0.054
O 0.510 0.173 0.619
O 0.608 0.238 0.895
O 0.579 0.819 0.296
O 0.091 0.958 0.272
O 0.092 0.268 0.896
O 0.140 0.871 0.457
O 0.206 0.065 0.867
O 0.896 0.886 0.573
O 0.899 0.863 0.023
O 0.905 0.689 0.419
O 0.006 0.212 0.228
O 0.412 0.624 0.507
O 0.315 0.571 0.242
O 0.463 0.517 0.009
O 0.115 0.471 0.451
O 0.710 0.084 0.964
O 0.172 0.647 0.630
O 0.260 0.566 0.871
O 0.469 0.310 0.293
O 0.810 0.418 0.181
O 0.949 0.803 0.841
O 0.938 0.354 0.657
O 0.607 0.764 0.871
O 0.758 0.446 0.810
O 0.277 0.237 0.049
O 0.663 0.488 0.653
In has 5 O at 2.04–2.38 Å (uncounted ones from 2.47); Ag has 3 to 7 O at 2.22–2.78 Å (uncounted ones from 2.74); N has 3 O at 1.22–1.29 Å.
By those neighbours, the In polyhedra share corners and edges with one another and form sheets; the Ag polyhedra share corners and edges with one another and form chains; no two N share an anion. All the bonds between cations and anions together form a three-dimensional network.

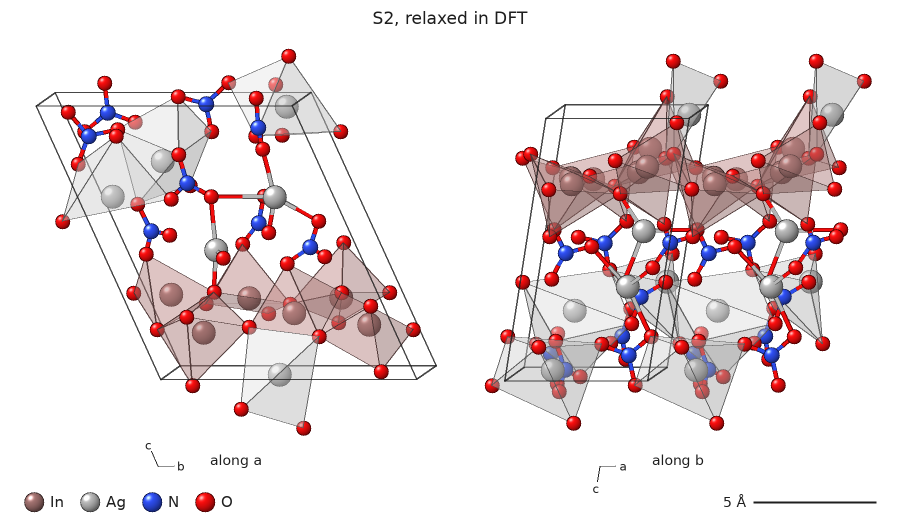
S2, relaxed in DFT, seen along a (left) and along b (right), with its conventional cell outlined. Polyhedra are drawn round In and Ag where four to nine neighbours enclose it.

Volume 13.16 Å³/atom. Energy +2.9 meV/atom above DFT's lowest, where the learned potential had +0.1 above its own lowest of these.
On the final k-mesh, 4×3×2, the largest force is 0.030 eV/Å.
The gap is 1.79 eV, and direct.
The valence top lies at k = (0.000, 0.000, 0.000) in the calculated cell's axes, and is 59% Ag d and 38% O p. Its inverse masses along x, y and z are 0.24, 0.21 and 0.00 per electron mass.
The conduction bottom lies at k = (0.000, 0.000, 0.000) in the calculated cell's axes, and is 50% In s, 22% O s, 13% O p, 6% Ag s and 4% N p. Its inverse masses along x, y and z are 1.96, 2.27 and 0.99 per electron mass.
The relaxation and the bands in r²SCAN+rVV10 took 11818 s on 16 CPU cores (AMD EPYC).
In our DFT code, on that code's own k-mesh, r²SCAN without rVV10 gives a gap of 1.84 eV and the hybrid with 27.7% exact exchange 4.36 eV. That share is 1/ε∞, with ε∞ = 3.61 from r²SCAN's linear response for S7, since this one's own ε∞ wasn't calculated. Adding the shift gives 4.32 eV.
The density of states per eV and atom, smeared by 0.1 eV, against the energy in eV from the valence top. An orbital's share counts only what lies in the atoms' spheres. Energies with no states are left out. Columns: total, N p, O p, Ag d, In s.
-6.2: 0.01 0.00 0.00 0.00 0.00
-6.0: 0.10 0.00 0.04 0.00 0.03
-5.8: 0.21 0.00 0.09 0.00 0.06
-5.6: 0.15 0.00 0.07 0.00 0.04
-5.4: 0.20 0.00 0.09 0.00 0.05
-5.2: 0.13 0.00 0.06 0.00 0.03
-5.0: 0.14 0.00 0.07 0.00 0.02
-4.8: 0.26 0.00 0.14 0.01 0.01
-4.6: 0.54 0.01 0.31 0.04 0.01
-4.4: 0.55 0.01 0.32 0.04 0.01
-4.2: 0.49 0.00 0.29 0.03 0.01
-4.0: 0.68 0.00 0.41 0.05 0.01
-3.8: 0.80 0.01 0.48 0.07 0.01
-3.6: 0.89 0.00 0.54 0.08 0.01
-3.4: 0.88 0.00 0.54 0.08 0.01
-3.2: 0.87 0.00 0.55 0.08 0.01
-3.0: 0.86 0.00 0.55 0.09 0.01
-2.8: 0.71 0.00 0.44 0.09 0.01
-2.6: 0.67 0.00 0.34 0.17 0.01
-2.4: 0.79 0.00 0.40 0.20 0.00
-2.2: 0.72 0.00 0.35 0.22 0.00
-2.0: 0.79 0.00 0.31 0.31 0.00
-1.8: 0.97 0.00 0.29 0.50 0.00
-1.6: 1.26 0.00 0.31 0.74 0.00
-1.4: 1.15 0.00 0.33 0.62 0.00
-1.2: 0.88 0.00 0.29 0.44 0.00
-1.0: 0.71 0.00 0.27 0.32 0.00
-0.8: 0.58 0.00 0.23 0.26 0.00
-0.6: 0.49 0.00 0.18 0.23 0.00
-0.4: 0.23 0.00 0.09 0.11 0.00
-0.2: 0.22 0.00 0.08 0.11 0.00
0.0: 0.14 0.00 0.05 0.07 0.00
0.2: 0.01 0.00 0.00 0.00 0.00
1.8: 0.01 0.00 0.00 0.00 0.00
2.0: 0.03 0.00 0.01 0.00 0.01
2.2: 0.19 0.05 0.06 0.00 0.01
2.4: 0.31 0.09 0.11 0.01 0.01
2.6: 0.31 0.09 0.11 0.01 0.01
2.8: 0.39 0.12 0.15 0.01 0.01
3.0: 0.35 0.11 0.14 0.01 0.01
3.2: 0.10 0.02 0.03 0.00 0.01
3.4: 0.04 0.00 0.01 0.00 0.01
3.6: 0.08 0.01 0.02 0.00 0.01
3.8: 0.11 0.01 0.03 0.00 0.02
4.0: 0.09 0.00 0.02 0.00 0.01
4.2: 0.06 0.00 0.02 0.00 0.01
4.4: 0.12 0.00 0.03 0.00 0.02
4.6: 0.12 0.00 0.03 0.00 0.02
4.8: 0.09 0.00 0.02 0.00 0.02
5.0: 0.13 0.00 0.03 0.00 0.02
5.2: 0.19 0.00 0.04 0.00 0.04
5.4: 0.23 0.00 0.05 0.00 0.06
5.6: 0.21 0.00 0.05 0.00 0.06
5.8: 0.26 0.00 0.07 0.00 0.09
6.0: 0.26 0.00 0.06 0.00 0.07
6.2: 0.15 0.00 0.03 0.00 0.03
6.4: 0.03 0.00 0.01 0.00 0.00
6.6: 0.15 0.00 0.02 0.00 0.01
6.8: 0.19 0.00 0.03 0.00 0.01
7.0: 0.25 0.00 0.04 0.00 0.01
7.2: 0.29 0.00 0.04 0.00 0.01
7.4: 0.27 0.00 0.04 0.00 0.01
7.6: 0.31 0.00 0.05 0.00 0.01
7.8: 0.28 0.00 0.05 0.00 0.01
8.0: 0.26 0.00 0.05 0.00 0.00
8.2: 0.31 0.00 0.06 0.00 0.01
8.4: 0.36 0.01 0.08 0.00 0.01
8.6: 0.39 0.01 0.09 0.00 0.01
8.8: 0.32 0.01 0.07 0.00 0.01
9.0: 0.38 0.01 0.08 0.00 0.01
9.2: 0.33 0.01 0.06 0.00 0.01
9.4: 0.30 0.01 0.06 0.00 0.01
9.6: 0.26 0.01 0.04 0.00 0.01
9.8: 0.31 0.01 0.05 0.00 0.01
10.0: 0.31 0.01 0.05 0.00 0.01
10.2: 0.30 0.01 0.05 0.00 0.01
10.4: 0.30 0.01 0.05 0.00 0.01
10.6: 0.27 0.01 0.04 0.00 0.00
10.8: 0.23 0.01 0.03 0.00 0.00
11.0: 0.25 0.01 0.03 0.00 0.00
11.2: 0.22 0.01 0.03 0.00 0.00

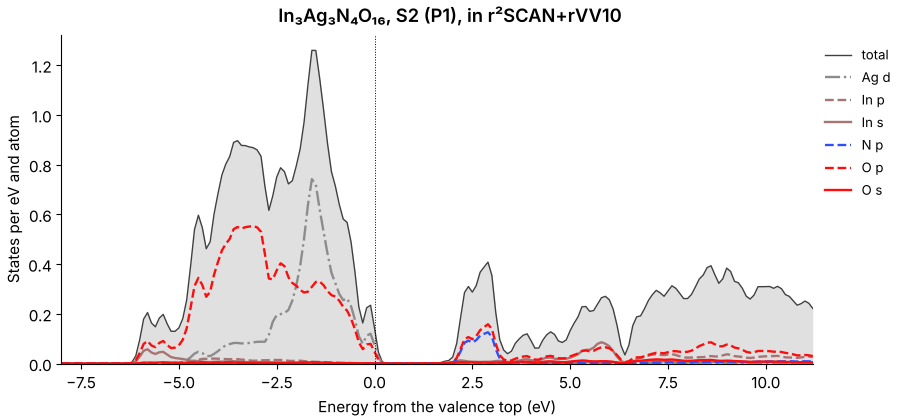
Density of states of S2, smeared by 0.1 eV. The gap on the k-mesh is 1.79 eV. The valence top has most weight on Ag d, and the conduction bottom on In s. No bands along a path were calculated for this cell of 52 atoms.

S23, an ordered state, has 52 atoms in the cell that was calculated.
Its relaxation, from the learned potential's structure, with the volume in Å³/atom, the pressure in GPa, the largest force in eV/Å and the energy in meV/atom above the last step's:
12.891 +0.69 0.422 +2.60
12.657 +1.42 0.376 +2.64
12.744 -0.05 0.273 +1.69
12.719 -0.44 0.554 +1.97
12.772 -0.12 0.192 +1.56
12.774 -0.03 0.144 +1.16
12.750 -0.20 0.127 +1.10
12.709 -0.07 0.256 +0.97
12.732 -0.15 0.111 +0.84
12.712 -0.15 0.134 +0.71
12.694 -0.22 0.243 +0.64
12.667 -0.11 0.267 +0.56
12.662 -0.10 0.219 +0.47
12.668 -0.18 0.077 +0.39
12.616 -0.21 0.263 +0.53
12.631 -0.05 0.115 +0.36
12.618 -0.17 0.285 +0.39
12.631 -0.12 0.070 +0.34
12.642 -0.13 0.090 +0.33
12.649 -0.03 0.087 +0.32
12.672 -0.16 0.065 +0.33
12.649 -0.16 0.081 0.00
12.422 +0.55 0.150 +0.76
12.640 -0.14 0.026 0.00
Relaxed:
P1; a 6.022, b 10.311, c 11.797, α 67.1, β 77.7, γ 89.0
In 0.675 0.621 0.760
In 0.737 0.284 0.853
In 0.291 0.152 0.744
In 0.699 0.953 0.814
In 0.188 0.862 0.714
In 0.206 0.472 0.796
Ag 0.718 0.772 0.314
Ag 0.928 0.297 0.581
Ag 0.296 0.034 0.081
Ag 0.757 0.455 0.077
Ag 0.756 0.973 0.527
Ag 0.154 0.508 0.272
N 0.496 0.419 0.490
N 0.570 0.749 0.096
N 0.090 0.769 0.039
N 0.003 0.669 0.507
N 0.313 0.937 0.416
N 0.282 0.365 0.066
N 0.811 0.110 0.088
N 0.788 0.265 0.345
O 0.861 0.468 0.878
O 0.536 0.296 0.567
O 0.528 0.115 0.863
O 0.625 0.856 0.112
O 0.312 0.433 0.457
O 0.206 0.306 0.002
O 0.647 0.514 0.452
O 0.534 0.631 0.185
O 0.549 0.436 0.747
O 0.082 0.315 0.745
O 0.107 0.865 0.930
O 0.129 0.617 0.581
O 0.046 0.644 0.060
O 0.062 0.692 0.393
O 0.928 0.106 0.986
O 0.805 0.704 0.547
O 0.017 0.056 0.714
O 0.494 0.881 0.439
O 0.340 0.674 0.759
O 0.402 0.479 0.005
O 0.167 0.948 0.509
O 0.555 0.761 0.987
O 0.266 0.978 0.313
O 0.237 0.309 0.181
O 0.469 0.992 0.697
O 0.843 0.795 0.754
O 0.862 0.048 0.189
O 0.924 0.218 0.417
O 0.639 0.185 0.077
O 0.817 0.396 0.271
O 0.119 0.802 0.127
O 0.632 0.190 0.345
In has 5 or 6 O at 2.04–2.37 Å; Ag has 4 to 8 O at 2.24–2.83 Å (uncounted ones from 2.79); N has 3 O at 1.22–1.30 Å.
By those neighbours, the In polyhedra share corners and edges with one another and form sheets; the Ag polyhedra share corners and edges with one another and form sheets; no two N share an anion. All the bonds between cations and anions together form a three-dimensional network.

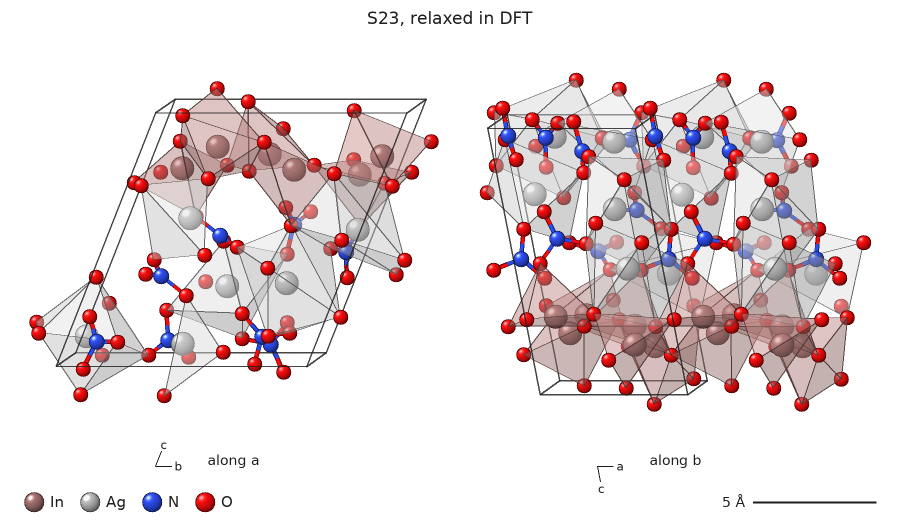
S23, relaxed in DFT, seen along a (left) and along b (right), with its conventional cell outlined. Polyhedra are drawn round In and Ag.

Volume 12.64 Å³/atom. Energy +6.6 meV/atom above DFT's lowest, where the learned potential had +4.9 above its own lowest of these.
On the final k-mesh, 4×3×2, the largest force is 0.026 eV/Å.
The gap is 1.78 eV, and the smallest direct one 1.80 eV.
The valence top lies at k = (0.000, 0.000, 0.500) in the calculated cell's axes, and is 53% Ag d and 43% O p. Its inverse masses along x, y and z are 0.05, 0.03 and 0.13 per electron mass.
The conduction bottom lies at k = (0.000, 0.000, 0.000) in the calculated cell's axes, and is 52% In s, 23% O s, 12% O p and 6% Ag s. Its inverse masses along x, y and z are 2.39, 2.31 and 0.74 per electron mass.
The relaxation and the bands in r²SCAN+rVV10 took 22537 s on 16 CPU cores (AMD EPYC).
In our DFT code, on that code's own k-mesh, r²SCAN without rVV10 gives a gap of 1.83 eV and the hybrid with 27.7% exact exchange 4.31 eV. That share is 1/ε∞, with ε∞ = 3.61 from r²SCAN's linear response for S7, since this one's own ε∞ wasn't calculated. Adding the shift gives 4.26 eV.
The density of states per eV and atom, smeared by 0.1 eV, against the energy in eV from the valence top. An orbital's share counts only what lies in the atoms' spheres. Energies with no states are left out. Columns: total, N p, O p, Ag d, In s.
-8.0: 0.26 0.07 0.12 0.00 0.00
-7.8: 0.04 0.01 0.02 0.00 0.00
-6.2: 0.01 0.00 0.00 0.00 0.00
-6.0: 0.08 0.00 0.04 0.00 0.02
-5.8: 0.22 0.00 0.10 0.00 0.06
-5.6: 0.11 0.00 0.05 0.00 0.03
-5.4: 0.17 0.00 0.08 0.00 0.04
-5.2: 0.17 0.00 0.08 0.00 0.04
-5.0: 0.14 0.00 0.07 0.00 0.02
-4.8: 0.15 0.00 0.08 0.00 0.02
-4.6: 0.17 0.00 0.09 0.01 0.01
-4.4: 0.32 0.00 0.18 0.02 0.01
-4.2: 0.58 0.00 0.33 0.03 0.01
-4.0: 0.62 0.00 0.36 0.04 0.01
-3.8: 0.76 0.00 0.46 0.06 0.01
-3.6: 0.93 0.01 0.56 0.08 0.01
-3.4: 0.88 0.00 0.54 0.08 0.01
-3.2: 0.79 0.00 0.49 0.07 0.01
-3.0: 0.84 0.00 0.54 0.07 0.01
-2.8: 0.79 0.00 0.50 0.08 0.01
-2.6: 0.77 0.00 0.47 0.10 0.01
-2.4: 0.76 0.00 0.43 0.13 0.00
-2.2: 0.66 0.00 0.36 0.14 0.00
-2.0: 0.72 0.00 0.34 0.22 0.00
-1.8: 0.81 0.00 0.32 0.33 0.00
-1.6: 1.12 0.00 0.31 0.60 0.00
-1.4: 1.18 0.00 0.31 0.67 0.00
-1.2: 0.99 0.00 0.27 0.55 0.00
-1.0: 0.98 0.00 0.31 0.51 0.00
-0.8: 0.84 0.00 0.29 0.43 0.00
-0.6: 0.61 0.00 0.21 0.31 0.00
-0.4: 0.51 0.00 0.19 0.25 0.00
-0.2: 0.24 0.00 0.09 0.11 0.00
0.0: 0.16 0.00 0.06 0.07 0.00
0.2: 0.02 0.00 0.01 0.01 0.00
1.8: 0.01 0.00 0.00 0.00 0.00
2.0: 0.02 0.00 0.00 0.00 0.01
2.2: 0.05 0.01 0.01 0.00 0.01
2.4: 0.18 0.05 0.06 0.00 0.01
2.6: 0.27 0.08 0.09 0.00 0.01
2.8: 0.33 0.10 0.12 0.01 0.01
3.0: 0.28 0.08 0.11 0.00 0.01
3.2: 0.30 0.09 0.12 0.00 0.01
3.4: 0.22 0.06 0.09 0.00 0.01
3.6: 0.05 0.01 0.02 0.00 0.01
3.8: 0.08 0.01 0.02 0.00 0.02
4.0: 0.07 0.00 0.02 0.00 0.01
4.2: 0.09 0.00 0.02 0.00 0.02
4.4: 0.12 0.00 0.03 0.00 0.02
4.6: 0.12 0.00 0.03 0.00 0.03
4.8: 0.14 0.00 0.03 0.00 0.03
5.0: 0.15 0.00 0.04 0.00 0.04
5.2: 0.21 0.00 0.05 0.00 0.05
5.4: 0.22 0.00 0.05 0.00 0.04
5.6: 0.26 0.00 0.06 0.00 0.06
5.8: 0.27 0.00 0.07 0.00 0.07
6.0: 0.21 0.00 0.05 0.00 0.05
6.2: 0.15 0.00 0.04 0.00 0.04
6.4: 0.04 0.00 0.01 0.00 0.01
6.6: 0.04 0.00 0.01 0.00 0.00
6.8: 0.19 0.00 0.03 0.00 0.01
7.0: 0.22 0.00 0.03 0.00 0.01
7.2: 0.27 0.00 0.04 0.00 0.01
7.4: 0.28 0.00 0.04 0.00 0.01
7.6: 0.29 0.00 0.04 0.00 0.01
7.8: 0.25 0.00 0.04 0.00 0.01
8.0: 0.25 0.00 0.04 0.00 0.01
8.2: 0.30 0.01 0.06 0.00 0.01
8.4: 0.32 0.01 0.06 0.00 0.01
8.6: 0.33 0.01 0.07 0.00 0.01
8.8: 0.33 0.01 0.07 0.00 0.01
9.0: 0.33 0.01 0.07 0.00 0.01
9.2: 0.33 0.01 0.07 0.00 0.01
9.4: 0.29 0.01 0.06 0.00 0.01
9.6: 0.25 0.01 0.05 0.00 0.01
9.8: 0.31 0.01 0.06 0.00 0.01
10.0: 0.32 0.01 0.06 0.00 0.01
10.2: 0.29 0.01 0.05 0.00 0.01
10.4: 0.29 0.01 0.05 0.00 0.01
10.6: 0.30 0.01 0.05 0.00 0.01
10.8: 0.29 0.01 0.05 0.00 0.01
11.0: 0.28 0.01 0.04 0.00 0.00
11.2: 0.28 0.01 0.04 0.00 0.00
11.4: 0.21 0.01 0.03 0.00 0.00

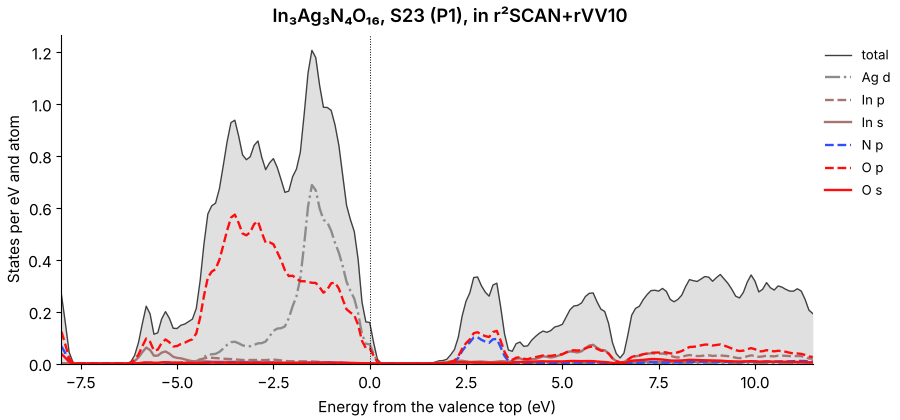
Density of states of S23, smeared by 0.1 eV. The gap on the k-mesh is 1.78 eV. The valence top has most weight on Ag d, and the conduction bottom on In s. No bands along a path were calculated for this cell of 52 atoms.

S3, an ordered state, has 52 atoms in the cell that was calculated.
Its relaxation, from the learned potential's structure, with the volume in Å³/atom, the pressure in GPa, the largest force in eV/Å and the energy in meV/atom above the last step's:
12.912 +0.73 0.356 +2.57
12.704 +1.25 0.354 +2.05
12.587 +0.68 0.185 +0.77
12.566 -0.06 0.162 +0.53
12.618 -0.51 0.165 +0.29
12.639 -0.18 0.136 +0.38
12.593 -0.01 0.261 +0.24
12.562 +0.17 0.240 +0.35
12.621 -0.22 0.201 +0.20
12.586 -0.27 0.330 +0.25
12.566 -0.02 0.084 +0.07
12.569 -0.12 0.151 +0.08
12.584 -0.22 0.057 +0.02
12.546 -0.14 0.075 +0.01
12.564 -0.11 0.057 0.00
12.565 -0.17 0.039 0.00
Relaxed:
P1; a 6.022, b 10.477, c 11.577, α 113.6, β 101.1, γ 91.1
In 0.626 0.609 0.237
In 0.738 0.906 0.213
In 0.257 0.106 0.259
In 0.637 0.217 0.151
In 0.128 0.397 0.244
In 0.193 0.765 0.259
Ag 0.600 0.814 0.683
Ag 0.120 0.088 0.557
Ag 0.328 0.882 0.914
Ag 0.422 0.346 0.739
Ag 0.713 0.428 0.457
Ag 0.831 0.496 0.983
N 0.624 0.146 0.505
N 0.560 0.123 0.854
N 0.124 0.196 0.950
N 0.939 0.802 0.509
N 0.226 0.581 0.550
N 0.332 0.608 0.966
N 0.847 0.838 0.941
N 0.926 0.399 0.706
O 0.853 0.698 0.161
O 0.737 0.123 0.420
O 0.504 0.018 0.148
O 0.476 0.034 0.743
O 0.419 0.177 0.483
O 0.242 0.709 0.037
O 0.707 0.145 0.611
O 0.540 0.250 0.886
O 0.540 0.823 0.301
O 0.085 0.968 0.309
O 0.086 0.318 0.022
O 0.113 0.816 0.467
O 0.032 0.139 0.837
O 0.905 0.897 0.607
O 0.942 0.915 0.056
O 0.805 0.690 0.452
O 0.973 0.206 0.226
O 0.431 0.599 0.545
O 0.297 0.576 0.260
O 0.435 0.528 0.011
O 0.099 0.479 0.455
O 0.664 0.082 0.938
O 0.149 0.656 0.641
O 0.320 0.587 0.852
O 0.429 0.300 0.285
O 0.772 0.423 0.187
O 0.937 0.832 0.850
O 0.049 0.358 0.624
O 0.661 0.769 0.917
O 0.989 0.392 0.812
O 0.261 0.134 0.004
O 0.739 0.443 0.678
In has 5 or 6 O at 2.04–2.48 Å (uncounted ones from 2.57); Ag has 4 to 7 O at 2.24–2.78 Å (uncounted ones from 2.78); N has 3 O at 1.21–1.29 Å.
By those neighbours, the In polyhedra share corners and edges with one another and form sheets; the Ag polyhedra share corners and edges with one another and form isolated groups and chains; no two N share an anion. All the bonds between cations and anions together form a three-dimensional network.

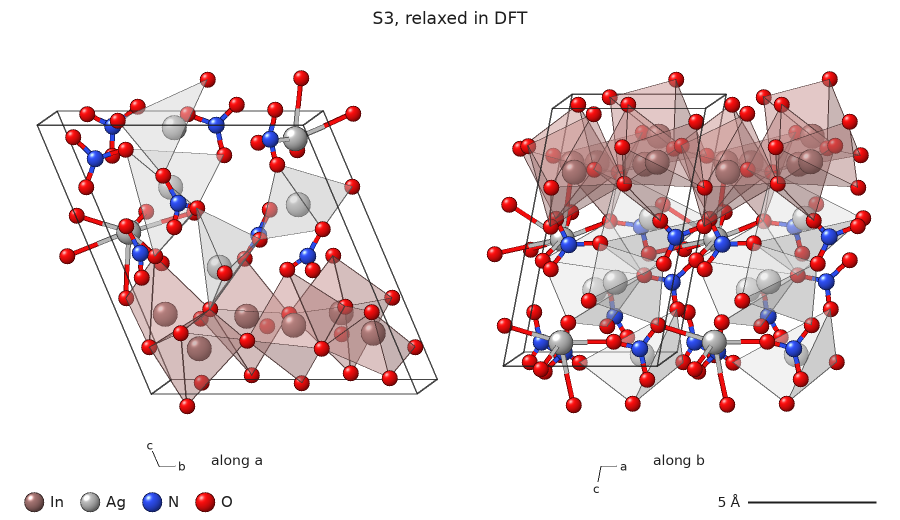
S3, relaxed in DFT, seen along a (left) and along b (right), with its conventional cell outlined. Polyhedra are drawn round In and Ag where four to nine neighbours enclose it.

Volume 12.56 Å³/atom. Energy +2.4 meV/atom above DFT's lowest, where the learned potential had +1.5 above its own lowest of these.
On the final k-mesh, 4×3×3, the largest force is 0.038 eV/Å.
The gap is 2.08 eV, and the smallest direct one 2.09 eV.
The valence top lies at k = (0.000, -0.333, 0.333) in the calculated cell's axes, and is 52% Ag d and 44% O p. Its inverse masses along x, y and z are 0.39, 0.10 and 0.06 per electron mass.
The conduction bottom lies at k = (0.000, 0.000, 0.000) in the calculated cell's axes, and is 47% In s, 21% O s, 12% O p, 7% Ag s and 6% N p. Its inverse masses along x, y and z are 2.10, 2.00 and 0.64 per electron mass.
The relaxation and the bands in r²SCAN+rVV10 took 21634 s on 16 CPU cores (Intel(R) Xeon(R) Processor).
In our DFT code, on that code's own k-mesh, r²SCAN without rVV10 gives a gap of 2.12 eV and the hybrid with 27.7% exact exchange 4.61 eV. That share is 1/ε∞, with ε∞ = 3.61 from r²SCAN's linear response for S7, since this one's own ε∞ wasn't calculated. Adding the shift gives 4.57 eV.
The density of states per eV and atom, smeared by 0.1 eV, against the energy in eV from the valence top. An orbital's share counts only what lies in the atoms' spheres. Energies with no states are left out. Columns: total, N p, O p, Ag d, In s.
-8.0: 0.28 0.07 0.13 0.00 0.00
-7.8: 0.09 0.02 0.04 0.00 0.00
-5.8: 0.01 0.00 0.00 0.00 0.00
-5.6: 0.08 0.00 0.04 0.00 0.02
-5.4: 0.20 0.00 0.09 0.00 0.05
-5.2: 0.14 0.00 0.06 0.00 0.04
-5.0: 0.20 0.00 0.09 0.00 0.04
-4.8: 0.21 0.00 0.10 0.00 0.04
-4.6: 0.19 0.00 0.10 0.00 0.02
-4.4: 0.25 0.00 0.14 0.01 0.01
-4.2: 0.50 0.00 0.29 0.03 0.01
-4.0: 0.75 0.01 0.44 0.06 0.01
-3.8: 0.75 0.01 0.45 0.06 0.01
-3.6: 0.65 0.01 0.39 0.06 0.01
-3.4: 0.70 0.00 0.42 0.06 0.01
-3.2: 0.82 0.00 0.50 0.07 0.01
-3.0: 0.83 0.00 0.51 0.08 0.01
-2.8: 0.76 0.00 0.47 0.09 0.01
-2.6: 0.78 0.00 0.47 0.10 0.01
-2.4: 0.88 0.00 0.50 0.16 0.01
-2.2: 0.85 0.00 0.42 0.23 0.01
-2.0: 0.73 0.00 0.35 0.22 0.00
-1.8: 0.62 0.00 0.28 0.20 0.00
-1.6: 0.86 0.00 0.27 0.42 0.00
-1.4: 1.16 0.00 0.30 0.66 0.00
-1.2: 1.19 0.00 0.32 0.67 0.00
-1.0: 1.09 0.00 0.36 0.55 0.00
-0.8: 0.88 0.00 0.34 0.39 0.00
-0.6: 0.66 0.00 0.28 0.27 0.00
-0.4: 0.57 0.00 0.23 0.25 0.00
-0.2: 0.52 0.00 0.20 0.25 0.00
0.0: 0.21 0.00 0.08 0.10 0.00
0.2: 0.01 0.00 0.00 0.00 0.00
2.0: 0.01 0.00 0.00 0.00 0.00
2.2: 0.02 0.00 0.00 0.00 0.01
2.4: 0.06 0.01 0.01 0.00 0.01
2.6: 0.18 0.05 0.06 0.00 0.01
2.8: 0.35 0.11 0.12 0.01 0.01
3.0: 0.35 0.11 0.13 0.01 0.01
3.2: 0.48 0.15 0.19 0.01 0.01
3.4: 0.18 0.05 0.07 0.00 0.01
3.6: 0.06 0.01 0.02 0.00 0.01
3.8: 0.05 0.00 0.01 0.00 0.01
4.0: 0.10 0.01 0.03 0.00 0.01
4.2: 0.13 0.01 0.03 0.00 0.02
4.4: 0.07 0.00 0.02 0.00 0.01
4.6: 0.12 0.00 0.03 0.00 0.02
4.8: 0.13 0.00 0.03 0.00 0.02
5.0: 0.14 0.00 0.03 0.00 0.03
5.2: 0.14 0.00 0.03 0.00 0.02
5.4: 0.17 0.00 0.04 0.00 0.04
5.6: 0.19 0.00 0.05 0.00 0.05
5.8: 0.15 0.00 0.04 0.00 0.04
6.0: 0.22 0.00 0.05 0.00 0.06
6.2: 0.24 0.00 0.05 0.00 0.07
6.4: 0.23 0.00 0.05 0.00 0.06
6.6: 0.06 0.00 0.02 0.00 0.02
6.8: 0.03 0.00 0.00 0.00 0.00
7.0: 0.15 0.00 0.02 0.00 0.01
7.2: 0.23 0.00 0.03 0.00 0.01
7.4: 0.27 0.00 0.04 0.00 0.01
7.6: 0.28 0.00 0.04 0.00 0.01
7.8: 0.27 0.00 0.04 0.00 0.01
8.0: 0.26 0.00 0.04 0.00 0.01
8.2: 0.26 0.00 0.05 0.00 0.01
8.4: 0.30 0.01 0.06 0.00 0.01
8.6: 0.32 0.01 0.06 0.00 0.01
8.8: 0.32 0.01 0.06 0.00 0.01
9.0: 0.29 0.01 0.06 0.00 0.01
9.2: 0.30 0.01 0.06 0.00 0.01
9.4: 0.36 0.01 0.08 0.00 0.01
9.6: 0.39 0.01 0.08 0.00 0.01
9.8: 0.32 0.01 0.07 0.00 0.01
10.0: 0.30 0.01 0.06 0.00 0.01
10.2: 0.35 0.01 0.06 0.00 0.01
10.4: 0.33 0.01 0.06 0.00 0.01
10.6: 0.25 0.01 0.04 0.00 0.00
10.8: 0.28 0.01 0.04 0.00 0.00
11.0: 0.25 0.01 0.04 0.00 0.00
11.2: 0.25 0.01 0.04 0.00 0.00
11.4: 0.24 0.01 0.03 0.00 0.00
11.6: 0.21 0.01 0.03 0.00 0.00

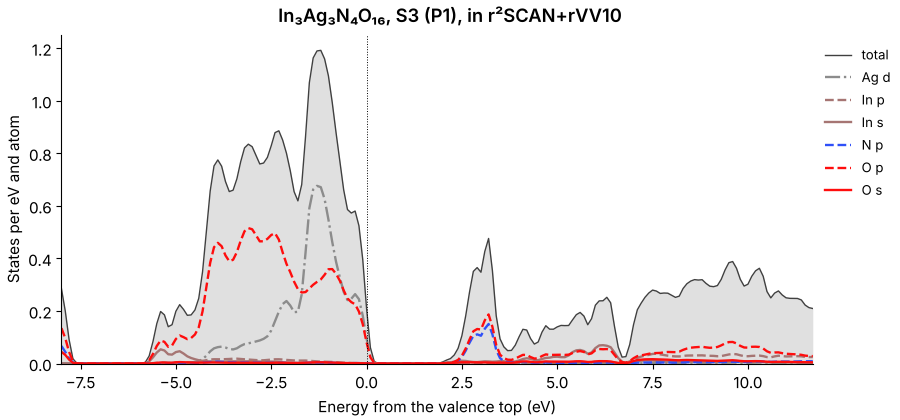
Density of states of S3, smeared by 0.1 eV. The gap on the k-mesh is 2.08 eV. The valence top has most weight on Ag d, and the conduction bottom on In s. No bands along a path were calculated for this cell of 52 atoms.

S4, an ordered state, has 52 atoms in the cell that was calculated.
Its relaxation, from the learned potential's structure, with the volume in Å³/atom, the pressure in GPa, the largest force in eV/Å and the energy in meV/atom above the last step's:
12.811 +0.69 0.362 +2.88
12.556 +1.55 0.358 +3.00
12.717 -0.27 0.443 +2.14
12.662 -0.31 0.200 +1.61
12.677 -0.09 0.083 +1.53
12.713 -0.02 0.117 +1.34
12.695 -0.29 0.369 +1.31
12.661 -0.19 0.120 +1.14
12.657 -0.36 0.558 +1.17
12.654 -0.19 0.168 +1.21
12.662 +0.01 0.095 +1.06
12.645 -0.19 0.239 +1.01
12.642 -0.27 0.124 +0.97
12.625 -0.15 0.537 +1.01
12.647 +0.05 0.179 +0.92
12.649 -0.22 0.356 +0.89
12.621 -0.28 0.339 +0.87
12.633 -0.02 0.220 +0.81
12.644 -0.11 0.243 +0.73
12.656 -0.28 0.430 +0.73
12.629 -0.18 0.529 +0.80
12.621 -0.02 0.224 +0.70
12.619 -0.17 0.431 +0.56
12.642 -0.15 0.293 +0.56
12.629 -0.10 0.062 +0.46
12.596 -0.20 0.564 +0.45
12.623 -0.18 0.304 +0.31
12.610 -0.32 0.974 +0.50
12.621 -0.10 0.154 +0.19
12.619 -0.09 0.282 +0.19
12.619 -0.09 0.283 +0.19
12.399 +0.64 0.285 +1.00
12.637 -0.22 0.111 +0.20
12.634 -0.07 0.092 +0.05
12.627 -0.02 0.106 +0.07
12.627 -0.11 0.047 +0.01
12.619 -0.07 0.041 +0.03
12.615 +0.06 0.039 0.00
Relaxed:
P1; a 5.967, b 10.366, c 11.890, α 114.7, β 99.2, γ 91.7
In 0.711 0.637 0.279
In 0.756 0.864 0.161
In 0.302 0.096 0.237
In 0.714 0.230 0.166
In 0.199 0.416 0.278
In 0.244 0.758 0.241
Ag 0.606 0.892 0.660
Ag 0.934 0.146 0.419
Ag 0.299 0.871 0.873
Ag 0.277 0.294 0.750
Ag 0.752 0.444 0.463
Ag 0.840 0.478 0.978
N 0.499 0.110 0.514
N 0.606 0.159 0.910
N 0.134 0.182 0.976
N 0.027 0.829 0.522
N 0.304 0.602 0.570
N 0.309 0.608 0.948
N 0.809 0.803 0.889
N 0.805 0.378 0.696
O 0.897 0.671 0.151
O 0.532 0.151 0.430
O 0.575 0.024 0.147
O 0.543 0.128 0.797
O 0.306 0.114 0.544
O 0.356 0.726 0.050
O 0.661 0.071 0.566
O 0.581 0.281 0.994
O 0.593 0.834 0.295
O 0.102 0.947 0.262
O 0.075 0.298 0.052
O 0.160 0.785 0.444
O 0.095 0.148 0.863
O 0.085 0.927 0.626
O 0.931 0.854 0.000
O 0.826 0.762 0.490
O 0.027 0.218 0.263
O 0.503 0.639 0.563
O 0.363 0.576 0.253
O 0.391 0.499 0.952
O 0.201 0.483 0.485
O 0.694 0.072 0.948
O 0.204 0.678 0.652
O 0.190 0.606 0.854
O 0.477 0.301 0.283
O 0.856 0.454 0.259
O 0.886 0.817 0.804
O 0.928 0.369 0.616
O 0.616 0.740 0.871
O 0.890 0.345 0.784
O 0.234 0.102 0.020
O 0.611 0.415 0.688
In has 5 or 6 O at 2.04–2.45 Å; Ag has 2 to 7 O at 2.16–2.88 Å (uncounted ones from 2.61); N has 3 O at 1.21–1.29 Å.
By those neighbours, the In polyhedra share corners and edges with one another and form sheets; the Ag polyhedra share corners and edges with one another and form sheets; no two N share an anion. All the bonds between cations and anions together form a three-dimensional network.

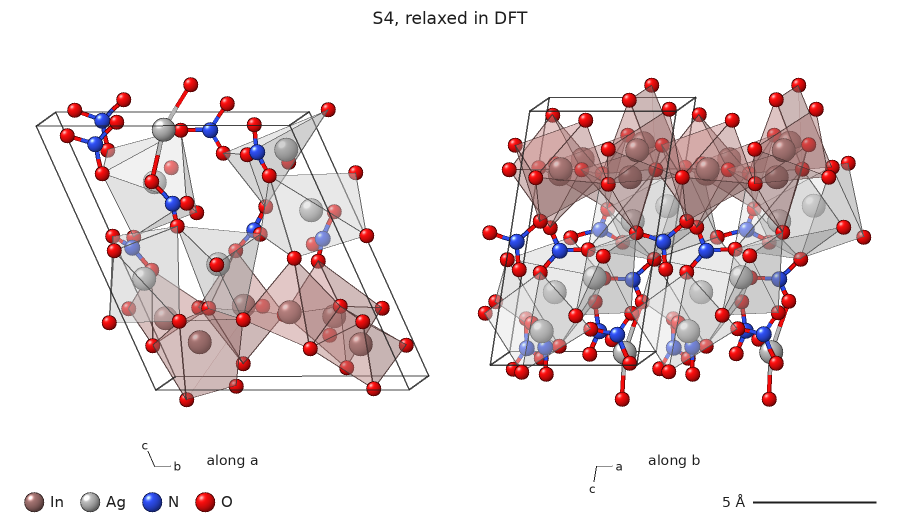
S4, relaxed in DFT, seen along a (left) and along b (right), with its conventional cell outlined. Polyhedra are drawn round In and Ag where four to nine neighbours enclose it.

Volume 12.62 Å³/atom. Energy +2.2 meV/atom above DFT's lowest, where the learned potential had +1.6 above its own lowest of these.
On the final k-mesh, 4×3×2, the largest force is 0.038 eV/Å.
The gap is 1.92 eV, and direct.
The valence top lies at k = (0.000, 0.000, 0.000) in the calculated cell's axes, and is 48% Ag d and 48% O p. Its inverse masses along x, y and z are 0.24, 0.35 and 0.21 per electron mass.
The conduction bottom lies at k = (0.000, 0.000, 0.000) in the calculated cell's axes, and is 51% In s, 23% O s, 11% O p and 7% Ag s. Its inverse masses along x, y and z are 2.31, 2.34 and 0.82 per electron mass.
The relaxation and the bands in r²SCAN+rVV10 took 7111 s on 16 CPU cores (AMD EPYC), not counting earlier runs of it.
In our DFT code, on that code's own k-mesh, r²SCAN without rVV10 gives a gap of 1.97 eV and the hybrid with 27.7% exact exchange 4.44 eV. That share is 1/ε∞, with ε∞ = 3.61 from r²SCAN's linear response for S7, since this one's own ε∞ wasn't calculated. Adding the shift gives 4.39 eV.
The density of states per eV and atom, smeared by 0.1 eV, against the energy in eV from the valence top. An orbital's share counts only what lies in the atoms' spheres. Energies with no states are left out. Columns: total, N p, O p, Ag d, In s.
-8.0: 0.27 0.06 0.13 0.00 0.00
-7.8: 0.01 0.00 0.00 0.00 0.00
-6.0: 0.04 0.00 0.02 0.00 0.01
-5.8: 0.13 0.00 0.06 0.00 0.03
-5.6: 0.13 0.00 0.06 0.00 0.03
-5.4: 0.20 0.00 0.09 0.00 0.05
-5.2: 0.23 0.00 0.11 0.00 0.05
-5.0: 0.19 0.00 0.10 0.00 0.03
-4.8: 0.12 0.00 0.06 0.00 0.02
-4.6: 0.15 0.00 0.08 0.01 0.01
-4.4: 0.31 0.00 0.18 0.02 0.01
-4.2: 0.42 0.00 0.25 0.03 0.01
-4.0: 0.59 0.00 0.34 0.04 0.01
-3.8: 0.80 0.01 0.48 0.06 0.01
-3.6: 0.83 0.01 0.50 0.07 0.01
-3.4: 0.83 0.00 0.51 0.07 0.01
-3.2: 0.72 0.00 0.45 0.06 0.01
-3.0: 0.85 0.00 0.54 0.07 0.01
-2.8: 0.91 0.00 0.58 0.08 0.01
-2.6: 0.87 0.00 0.55 0.10 0.01
-2.4: 0.64 0.00 0.38 0.10 0.01
-2.2: 0.59 0.00 0.31 0.13 0.00
-2.0: 0.80 0.00 0.38 0.23 0.00
-1.8: 0.87 0.00 0.35 0.34 0.00
-1.6: 1.03 0.00 0.29 0.56 0.00
-1.4: 1.30 0.00 0.30 0.78 0.00
-1.2: 1.19 0.00 0.31 0.68 0.00
-1.0: 0.86 0.00 0.29 0.43 0.00
-0.8: 0.76 0.00 0.29 0.33 0.00
-0.6: 0.62 0.00 0.25 0.27 0.00
-0.4: 0.54 0.00 0.21 0.26 0.00
-0.2: 0.38 0.00 0.15 0.18 0.00
0.0: 0.16 0.00 0.06 0.07 0.00
0.2: 0.01 0.00 0.00 0.00 0.00
2.0: 0.01 0.00 0.00 0.00 0.00
2.2: 0.03 0.00 0.01 0.00 0.01
2.4: 0.13 0.03 0.04 0.00 0.01
2.6: 0.22 0.06 0.07 0.00 0.01
2.8: 0.41 0.13 0.14 0.01 0.01
3.0: 0.43 0.13 0.16 0.01 0.01
3.2: 0.32 0.10 0.13 0.00 0.01
3.4: 0.12 0.03 0.05 0.00 0.01
3.6: 0.03 0.00 0.01 0.00 0.01
3.8: 0.05 0.00 0.01 0.00 0.01
4.0: 0.07 0.00 0.02 0.00 0.01
4.2: 0.06 0.00 0.01 0.00 0.01
4.4: 0.12 0.00 0.03 0.00 0.02
4.6: 0.16 0.00 0.04 0.00 0.03
4.8: 0.13 0.00 0.03 0.00 0.02
5.0: 0.14 0.00 0.04 0.00 0.03
5.2: 0.18 0.00 0.05 0.00 0.04
5.4: 0.21 0.00 0.05 0.00 0.05
5.6: 0.26 0.00 0.06 0.00 0.05
5.8: 0.25 0.00 0.05 0.00 0.05
6.0: 0.23 0.00 0.06 0.00 0.07
6.2: 0.20 0.00 0.05 0.00 0.06
6.4: 0.08 0.00 0.02 0.00 0.03
6.6: 0.02 0.00 0.00 0.00 0.00
6.8: 0.14 0.00 0.02 0.00 0.01
7.0: 0.22 0.00 0.03 0.00 0.01
7.2: 0.24 0.00 0.04 0.00 0.01
7.4: 0.23 0.00 0.03 0.00 0.01
7.6: 0.27 0.00 0.04 0.00 0.01
7.8: 0.24 0.00 0.04 0.00 0.01
8.0: 0.24 0.00 0.04 0.00 0.01
8.2: 0.31 0.01 0.06 0.00 0.01
8.4: 0.32 0.01 0.06 0.00 0.01
8.6: 0.36 0.01 0.07 0.00 0.01
8.8: 0.32 0.01 0.07 0.00 0.01
9.0: 0.35 0.01 0.08 0.00 0.01
9.2: 0.36 0.01 0.08 0.00 0.01
9.4: 0.27 0.01 0.06 0.00 0.01
9.6: 0.31 0.01 0.06 0.00 0.01
9.8: 0.31 0.01 0.06 0.00 0.01
10.0: 0.28 0.01 0.05 0.00 0.01
10.2: 0.29 0.01 0.05 0.00 0.01
10.4: 0.30 0.01 0.05 0.00 0.01
10.6: 0.32 0.01 0.05 0.00 0.01
10.8: 0.25 0.01 0.04 0.00 0.01
11.0: 0.27 0.01 0.04 0.00 0.01
11.2: 0.23 0.01 0.03 0.00 0.00
11.4: 0.22 0.01 0.03 0.00 0.00
11.6: 0.20 0.01 0.03 0.00 0.00

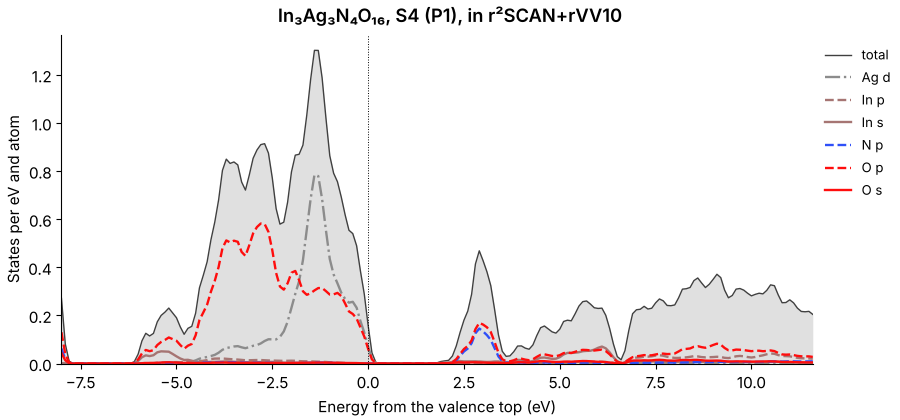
Density of states of S4, smeared by 0.1 eV. The gap on the k-mesh is 1.92 eV. The valence top has most weight on Ag d, and the conduction bottom on In s. No bands along a path were calculated for this cell of 52 atoms.

S5, an ordered state, has 52 atoms in the cell that was calculated.
Its relaxation, from the learned potential's structure, with the volume in Å³/atom, the pressure in GPa, the largest force in eV/Å and the energy in meV/atom above the last step's:
12.832 +0.68 0.416 +2.39
12.591 +1.53 0.414 +2.67
12.753 -0.29 0.257 +1.61
12.669 -0.24 0.328 +1.45
12.748 -0.10 0.121 +1.13
12.765 -0.11 0.183 +1.20
12.724 -0.15 0.295 +0.93
12.712 -0.26 0.175 +0.90
12.717 -0.21 0.160 +0.79
12.719 -0.04 0.128 +0.71
12.725 -0.23 0.204 +0.62
12.689 -0.23 0.173 +0.62
12.698 -0.25 0.128 +0.48
12.669 -0.26 0.414 +0.56
12.683 0.00 0.565 +0.54
12.684 -0.09 0.537 +0.63
12.688 -0.09 0.238 +0.46
12.690 -0.12 0.139 +0.52
12.698 -0.07 0.281 +0.45
12.698 -0.09 0.284 +0.11
12.463 +0.74 0.301 +0.79
12.697 -0.28 0.326 +0.31
12.684 -0.04 0.061 +0.01
12.693 -0.15 0.102 +0.03
12.698 -0.15 0.026 0.00
Relaxed:
P1; a 6.011, b 10.357, c 11.982, α 65.1, β 77.9, γ 88.4
In 0.687 0.629 0.737
In 0.752 0.290 0.836
In 0.285 0.136 0.767
In 0.685 0.934 0.837
In 0.179 0.854 0.726
In 0.226 0.480 0.760
Ag 0.563 0.723 0.386
Ag 0.954 0.258 0.574
Ag 0.320 0.034 0.107
Ag 0.300 0.455 0.248
Ag 0.734 0.018 0.535
Ag 0.820 0.509 0.027
N 0.514 0.388 0.494
N 0.601 0.757 0.122
N 0.147 0.777 0.025
N 0.012 0.685 0.480
N 0.291 0.962 0.429
N 0.320 0.369 0.039
N 0.851 0.126 0.073
N 0.821 0.309 0.304
O 0.883 0.473 0.851
O 0.532 0.262 0.576
O 0.547 0.116 0.864
O 0.541 0.651 0.224
O 0.329 0.421 0.461
O 0.266 0.321 0.966
O 0.685 0.472 0.448
O 0.621 0.739 0.020
O 0.572 0.446 0.720
O 0.095 0.315 0.726
O 0.100 0.732 0.948
O 0.157 0.653 0.548
O 0.100 0.701 0.138
O 0.054 0.692 0.374
O 0.957 0.121 0.972
O 0.814 0.716 0.525
O 0.009 0.034 0.749
O 0.491 0.925 0.434
O 0.352 0.680 0.728
O 0.413 0.493 0.993
O 0.170 0.986 0.519
O 0.642 0.876 0.116
O 0.204 0.973 0.341
O 0.281 0.292 0.153
O 0.462 0.977 0.716
O 0.833 0.789 0.760
O 0.918 0.069 0.171
O 0.940 0.235 0.381
O 0.671 0.194 0.067
O 0.912 0.428 0.217
O 0.245 0.900 0.981
O 0.625 0.268 0.313
In has 5 or 6 O at 2.04–2.45 Å (uncounted ones from 2.53); Ag has 4 to 8 O at 2.24–2.88 Å (uncounted ones from 2.89); N has 3 O at 1.21–1.29 Å.
By those neighbours, the In polyhedra share corners and edges with one another and form sheets; the Ag polyhedra share corners and edges with one another and form isolated groups and sheets; no two N share an anion. All the bonds between cations and anions together form a three-dimensional network.

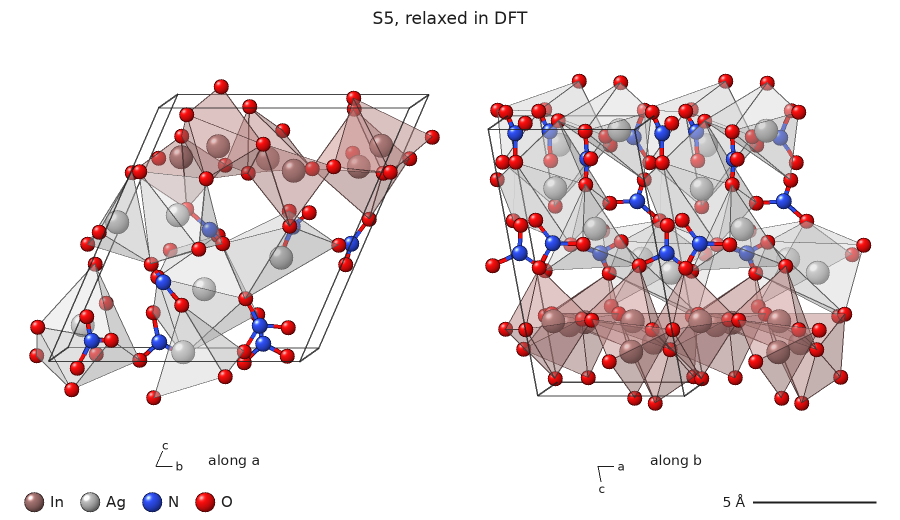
S5, relaxed in DFT, seen along a (left) and along b (right), with its conventional cell outlined. Polyhedra are drawn round In and Ag.

Volume 12.70 Å³/atom. Energy +3.7 meV/atom above DFT's lowest, where the learned potential had +1.7 above its own lowest of these.
On the final k-mesh, 4×3×2, the largest force is 0.026 eV/Å.
The gap is 1.90 eV, and direct.
The valence top lies at k = (0.000, 0.000, 0.000) in the calculated cell's axes, and is 49% Ag d and 47% O p. Its inverse masses along x, y and z are 0.20, 0.29 and 0.26 per electron mass.
The conduction bottom lies at k = (0.000, 0.000, 0.000) in the calculated cell's axes, and is 51% In s, 23% O s, 11% O p and 7% Ag s. Its inverse masses along x, y and z are 2.42, 2.44 and 0.71 per electron mass.
The relaxation and the bands in r²SCAN+rVV10 took 26874 s on 16 CPU cores (AMD EPYC).
In our DFT code, on that code's own k-mesh, r²SCAN without rVV10 gives a gap of 1.95 eV and the hybrid with 27.7% exact exchange 4.44 eV. That share is 1/ε∞, with ε∞ = 3.61 from r²SCAN's linear response for S7, since this one's own ε∞ wasn't calculated. Adding the shift gives 4.39 eV.
The density of states per eV and atom, smeared by 0.1 eV, against the energy in eV from the valence top. An orbital's share counts only what lies in the atoms' spheres. Energies with no states are left out. Columns: total, N p, O s, O p, Ag d, In s.
-8.0: 0.39 0.09 0.06 0.19 0.00 0.00
-7.8: 0.09 0.02 0.02 0.04 0.00 0.00
-6.0: 0.01 0.00 0.00 0.00 0.00 0.00
-5.8: 0.11 0.00 0.00 0.05 0.00 0.03
-5.6: 0.22 0.00 0.00 0.10 0.00 0.06
-5.4: 0.11 0.00 0.00 0.05 0.00 0.03
-5.2: 0.20 0.00 0.01 0.09 0.00 0.05
-5.0: 0.17 0.00 0.00 0.08 0.00 0.03
-4.8: 0.20 0.00 0.00 0.11 0.01 0.02
-4.6: 0.17 0.00 0.00 0.09 0.01 0.01
-4.4: 0.29 0.00 0.00 0.17 0.02 0.01
-4.2: 0.34 0.00 0.00 0.19 0.02 0.01
-4.0: 0.53 0.00 0.00 0.31 0.03 0.01
-3.8: 0.71 0.01 0.00 0.42 0.05 0.01
-3.6: 0.87 0.01 0.00 0.52 0.07 0.01
-3.4: 0.87 0.01 0.00 0.53 0.08 0.01
-3.2: 0.75 0.00 0.00 0.47 0.07 0.01
-3.0: 0.82 0.00 0.00 0.52 0.07 0.01
-2.8: 0.90 0.00 0.00 0.57 0.09 0.01
-2.6: 0.86 0.00 0.00 0.53 0.10 0.01
-2.4: 0.79 0.00 0.00 0.47 0.12 0.01
-2.2: 0.63 0.00 0.00 0.35 0.13 0.00
-2.0: 0.64 0.00 0.00 0.31 0.18 0.00
-1.8: 0.82 0.00 0.00 0.36 0.28 0.00
-1.6: 0.94 0.00 0.00 0.31 0.45 0.00
-1.4: 1.28 0.00 0.00 0.29 0.78 0.00
-1.2: 1.18 0.00 0.00 0.30 0.69 0.00
-1.0: 0.98 0.00 0.00 0.31 0.50 0.00
-0.8: 0.83 0.00 0.00 0.30 0.39 0.00
-0.6: 0.78 0.00 0.00 0.29 0.37 0.00
-0.4: 0.60 0.00 0.00 0.23 0.28 0.00
-0.2: 0.33 0.00 0.00 0.13 0.15 0.00
0.0: 0.16 0.00 0.00 0.06 0.07 0.00
0.2: 0.01 0.00 0.00 0.00 0.00 0.00
2.0: 0.01 0.00 0.00 0.00 0.00 0.00
2.2: 0.02 0.00 0.00 0.00 0.00 0.01
2.4: 0.06 0.01 0.00 0.02 0.00 0.01
2.6: 0.21 0.06 0.01 0.07 0.00 0.01
2.8: 0.33 0.10 0.01 0.11 0.01 0.01
3.0: 0.43 0.14 0.00 0.16 0.01 0.01
3.2: 0.40 0.12 0.00 0.16 0.00 0.01
3.4: 0.18 0.05 0.00 0.07 0.00 0.01
3.6: 0.04 0.01 0.00 0.01 0.00 0.01
3.8: 0.04 0.00 0.00 0.01 0.00 0.01
4.0: 0.09 0.01 0.01 0.03 0.00 0.02
4.2: 0.06 0.00 0.00 0.01 0.00 0.01
4.4: 0.10 0.00 0.01 0.02 0.00 0.02
4.6: 0.14 0.00 0.01 0.04 0.00 0.03
4.8: 0.14 0.00 0.01 0.03 0.00 0.02
5.0: 0.15 0.00 0.01 0.04 0.00 0.03
5.2: 0.23 0.00 0.01 0.05 0.00 0.05
5.4: 0.23 0.00 0.01 0.05 0.00 0.04
5.6: 0.21 0.00 0.01 0.05 0.00 0.04
5.8: 0.24 0.00 0.01 0.06 0.00 0.06
6.0: 0.22 0.00 0.01 0.05 0.00 0.06
6.2: 0.20 0.00 0.01 0.05 0.00 0.06
6.4: 0.10 0.00 0.00 0.03 0.00 0.03
6.6: 0.05 0.00 0.00 0.01 0.00 0.01
6.8: 0.14 0.00 0.01 0.02 0.00 0.01
7.0: 0.23 0.00 0.01 0.03 0.00 0.01
7.2: 0.22 0.00 0.01 0.03 0.00 0.01
7.4: 0.25 0.00 0.01 0.04 0.00 0.01
7.6: 0.23 0.00 0.01 0.04 0.00 0.01
7.8: 0.24 0.00 0.01 0.04 0.00 0.01
8.0: 0.24 0.00 0.01 0.04 0.00 0.01
8.2: 0.24 0.00 0.01 0.04 0.00 0.01
8.4: 0.32 0.01 0.01 0.06 0.00 0.01
8.6: 0.39 0.01 0.02 0.08 0.00 0.01
8.8: 0.39 0.01 0.01 0.08 0.00 0.01
9.0: 0.34 0.01 0.01 0.07 0.00 0.01
9.2: 0.33 0.01 0.01 0.07 0.00 0.01
9.4: 0.36 0.01 0.01 0.07 0.00 0.01
9.6: 0.36 0.01 0.01 0.07 0.00 0.01
9.8: 0.30 0.01 0.01 0.06 0.00 0.01
10.0: 0.27 0.01 0.01 0.05 0.00 0.01
10.2: 0.29 0.01 0.01 0.05 0.00 0.01
10.4: 0.27 0.01 0.01 0.04 0.00 0.01
10.6: 0.27 0.01 0.01 0.04 0.00 0.01
10.8: 0.28 0.01 0.01 0.04 0.00 0.01
11.0: 0.25 0.01 0.01 0.04 0.00 0.00
11.2: 0.24 0.01 0.01 0.03 0.00 0.00
11.4: 0.20 0.01 0.00 0.03 0.00 0.00
11.6: 0.17 0.01 0.00 0.02 0.00 0.00

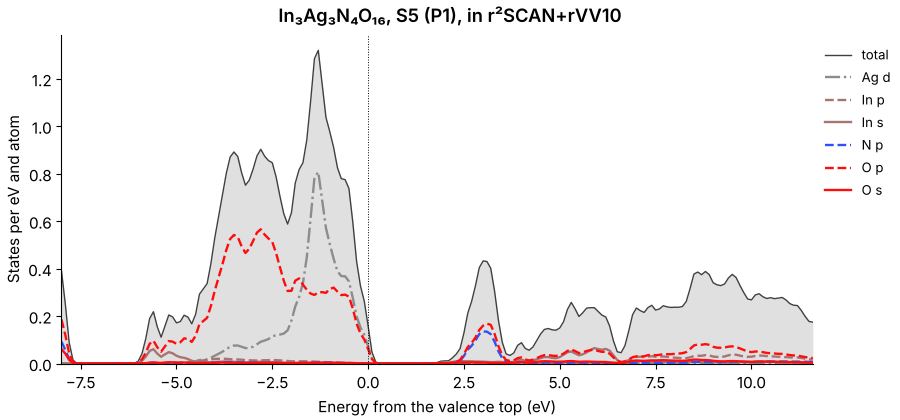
Density of states of S5, smeared by 0.1 eV. The gap on the k-mesh is 1.90 eV. The valence top has most weight on Ag d, and the conduction bottom on In s. No bands along a path were calculated for this cell of 52 atoms.

S6, an ordered state, has 52 atoms in the cell that was calculated.
Its relaxation, from the learned potential's structure, with the volume in Å³/atom, the pressure in GPa, the largest force in eV/Å and the energy in meV/atom above the last step's:
12.937 +0.73 0.477 +1.89
12.704 +1.50 0.449 +1.93
12.829 -0.24 0.446 +1.12
12.761 -0.35 0.296 +0.73
12.795 -0.04 0.166 +0.51
12.821 -0.05 0.157 +0.45
12.797 -0.21 0.191 +0.33
12.780 -0.14 0.136 +0.17
12.788 -0.09 0.143 +0.14
12.800 -0.14 0.164 +0.21
12.788 -0.21 0.148 +0.11
12.769 -0.14 0.287 +0.10
12.782 -0.05 0.253 +0.07
12.780 -0.20 0.193 +0.05
12.749 -0.11 0.085 +0.04
12.757 -0.10 0.053 0.00
The relaxation didn't finish. Its last structure:
P1; a 5.941, b 10.542, c 12.017, α 113.9, β 103.2, γ 91.9
In 0.655 0.609 0.238
In 0.728 0.872 0.173
In 0.276 0.103 0.249
In 0.657 0.221 0.157
In 0.161 0.409 0.263
In 0.221 0.768 0.257
Ag 0.636 0.865 0.618
Ag 0.918 0.167 0.420
Ag 0.299 0.854 0.870
Ag 0.293 0.308 0.760
Ag 0.732 0.437 0.465
Ag 0.843 0.469 0.989
N 0.486 0.133 0.533
N 0.588 0.110 0.876
N 0.151 0.197 0.964
N 0.035 0.822 0.500
N 0.291 0.598 0.557
N 0.343 0.600 0.967
N 0.852 0.831 0.926
N 0.825 0.398 0.706
O 0.874 0.681 0.150
O 0.530 0.145 0.437
O 0.541 0.030 0.165
O 0.568 0.230 0.885
O 0.289 0.153 0.552
O 0.315 0.719 0.045
O 0.641 0.106 0.604
O 0.719 0.094 0.968
O 0.579 0.822 0.296
O 0.081 0.956 0.275
O 0.118 0.316 0.040
O 0.216 0.840 0.466
O 0.059 0.148 0.851
O 0.996 0.916 0.593
O 0.030 0.903 0.008
O 0.901 0.706 0.441
O 0.998 0.218 0.253
O 0.490 0.626 0.546
O 0.327 0.582 0.265
O 0.421 0.512 0.008
O 0.162 0.485 0.472
O 0.478 0.004 0.781
O 0.215 0.675 0.644
O 0.298 0.573 0.854
O 0.456 0.306 0.287
O 0.801 0.425 0.194
O 0.842 0.784 0.812
O 0.943 0.386 0.626
O 0.674 0.803 0.960
O 0.922 0.376 0.799
O 0.287 0.130 0.011
O 0.625 0.429 0.690
In has 5 or 6 O at 2.04–2.41 Å; Ag has 4 to 8 O at 2.24–2.89 Å (uncounted ones from 2.75); N has 3 O at 1.22–1.29 Å.
By those neighbours, the In polyhedra share corners and edges with one another and form sheets; the Ag polyhedra share corners and edges with one another and form chains; no two N share an anion. All the bonds between cations and anions together form a three-dimensional network.

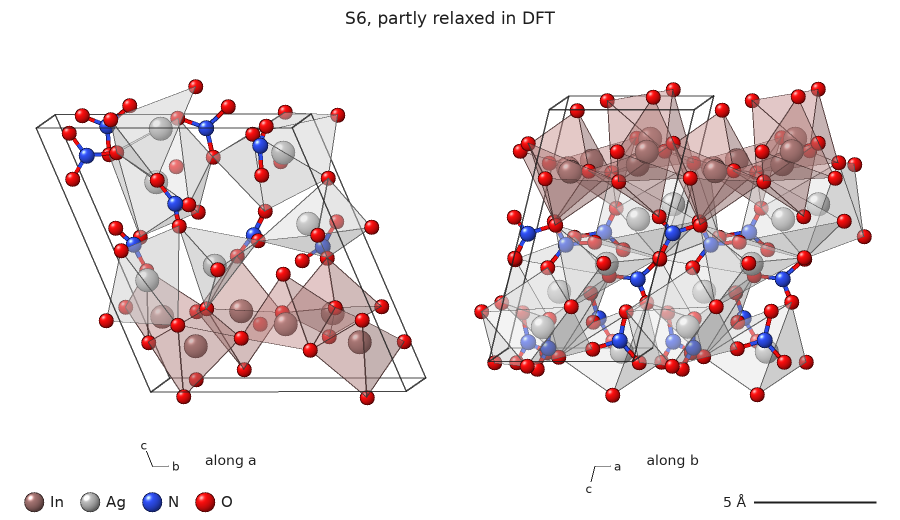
S6, partly relaxed in DFT, seen along a (left) and along b (right), with its conventional cell outlined. Polyhedra are drawn round In and Ag.

Volume 12.76 Å³/atom. Energy +4.2 meV/atom above DFT's lowest, where the learned potential had +2.0 above its own lowest of these.
On the final k-mesh, 4×3×2, the largest force is 0.053 eV/Å.
The gap is 1.88 eV, and direct.
The valence top lies at k = (0.000, 0.000, 0.000) in the calculated cell's axes, and is 52% Ag d and 46% O p. Its inverse masses along x, y and z are 0.24, 0.14 and 0.01 per electron mass.
The conduction bottom lies at k = (0.000, 0.000, 0.000) in the calculated cell's axes, and is 50% In s, 22% O s, 13% O p, 6% Ag s and 4% N p. Its inverse masses along x, y and z are 2.37, 2.38 and 0.36 per electron mass.
The relaxation and the bands in r²SCAN+rVV10 took 14638 s on 16 CPU cores (AMD EPYC).
In our DFT code, on that code's own k-mesh, r²SCAN without rVV10 gives a gap of 1.93 eV and the hybrid with 27.7% exact exchange 4.45 eV. That share is 1/ε∞, with ε∞ = 3.61 from r²SCAN's linear response for S7, since this one's own ε∞ wasn't calculated. Adding the shift gives 4.40 eV.
The density of states per eV and atom, smeared by 0.1 eV, against the energy in eV from the valence top. An orbital's share counts only what lies in the atoms' spheres. Energies with no states are left out. Columns: total, N p, O p, Ag d, In s.
-8.0: 0.13 0.03 0.06 0.00 0.00
-5.8: 0.08 0.00 0.04 0.00 0.02
-5.6: 0.22 0.00 0.10 0.00 0.06
-5.4: 0.18 0.00 0.08 0.00 0.04
-5.2: 0.20 0.00 0.09 0.00 0.04
-5.0: 0.14 0.00 0.07 0.00 0.03
-4.8: 0.15 0.00 0.07 0.00 0.02
-4.6: 0.18 0.00 0.09 0.01 0.02
-4.4: 0.26 0.00 0.14 0.01 0.01
-4.2: 0.51 0.00 0.29 0.03 0.01
-4.0: 0.69 0.01 0.41 0.05 0.01
-3.8: 0.79 0.01 0.47 0.07 0.01
-3.6: 0.84 0.01 0.51 0.08 0.01
-3.4: 0.84 0.01 0.51 0.08 0.01
-3.2: 0.78 0.00 0.48 0.07 0.01
-3.0: 0.85 0.00 0.53 0.09 0.01
-2.8: 0.93 0.00 0.58 0.10 0.01
-2.6: 0.77 0.00 0.47 0.10 0.01
-2.4: 0.59 0.00 0.34 0.10 0.01
-2.2: 0.62 0.00 0.33 0.14 0.00
-2.0: 0.83 0.00 0.40 0.24 0.00
-1.8: 0.86 0.00 0.38 0.30 0.00
-1.6: 1.00 0.00 0.32 0.49 0.00
-1.4: 1.15 0.00 0.29 0.66 0.00
-1.2: 1.18 0.00 0.30 0.68 0.00
-1.0: 0.91 0.00 0.27 0.49 0.00
-0.8: 0.89 0.00 0.31 0.44 0.00
-0.6: 0.72 0.00 0.29 0.32 0.00
-0.4: 0.45 0.00 0.16 0.22 0.00
-0.2: 0.34 0.00 0.12 0.16 0.00
0.0: 0.15 0.00 0.06 0.07 0.00
0.2: 0.01 0.00 0.00 0.00 0.00
1.8: 0.01 0.00 0.00 0.00 0.00
2.0: 0.01 0.00 0.00 0.00 0.00
2.2: 0.04 0.00 0.01 0.00 0.01
2.4: 0.13 0.03 0.04 0.00 0.01
2.6: 0.27 0.08 0.09 0.01 0.01
2.8: 0.38 0.12 0.13 0.01 0.01
3.0: 0.40 0.13 0.15 0.01 0.01
3.2: 0.32 0.10 0.13 0.00 0.01
3.4: 0.12 0.03 0.05 0.00 0.01
3.6: 0.03 0.00 0.01 0.00 0.00
3.8: 0.05 0.00 0.01 0.00 0.01
4.0: 0.07 0.00 0.02 0.00 0.01
4.2: 0.06 0.00 0.01 0.00 0.01
4.4: 0.09 0.00 0.02 0.00 0.02
4.6: 0.13 0.00 0.03 0.00 0.02
4.8: 0.14 0.00 0.03 0.00 0.02
5.0: 0.14 0.00 0.03 0.00 0.02
5.2: 0.19 0.00 0.04 0.00 0.03
5.4: 0.27 0.01 0.06 0.00 0.04
5.6: 0.21 0.00 0.05 0.00 0.04
5.8: 0.24 0.00 0.06 0.00 0.06
6.0: 0.26 0.00 0.06 0.00 0.08
6.2: 0.22 0.00 0.06 0.00 0.08
6.4: 0.08 0.00 0.02 0.00 0.03
6.6: 0.03 0.00 0.00 0.00 0.00
6.8: 0.13 0.00 0.02 0.00 0.01
7.0: 0.19 0.00 0.03 0.00 0.01
7.2: 0.23 0.00 0.03 0.00 0.01
7.4: 0.30 0.00 0.05 0.00 0.01
7.6: 0.28 0.00 0.05 0.00 0.01
7.8: 0.21 0.00 0.04 0.00 0.01
8.0: 0.24 0.01 0.04 0.00 0.01
8.2: 0.31 0.01 0.06 0.00 0.01
8.4: 0.28 0.01 0.05 0.00 0.01
8.6: 0.32 0.01 0.06 0.00 0.01
8.8: 0.37 0.01 0.07 0.00 0.01
9.0: 0.38 0.01 0.08 0.00 0.01
9.2: 0.36 0.01 0.08 0.00 0.01
9.4: 0.35 0.01 0.07 0.00 0.01
9.6: 0.32 0.01 0.06 0.00 0.01
9.8: 0.28 0.01 0.05 0.00 0.01
10.0: 0.31 0.01 0.05 0.00 0.01
10.2: 0.33 0.01 0.06 0.00 0.01
10.4: 0.28 0.01 0.05 0.00 0.00
10.6: 0.29 0.01 0.05 0.00 0.01
10.8: 0.28 0.01 0.04 0.00 0.01
11.0: 0.29 0.01 0.04 0.00 0.01
11.2: 0.26 0.01 0.04 0.00 0.00
11.4: 0.20 0.01 0.03 0.00 0.00

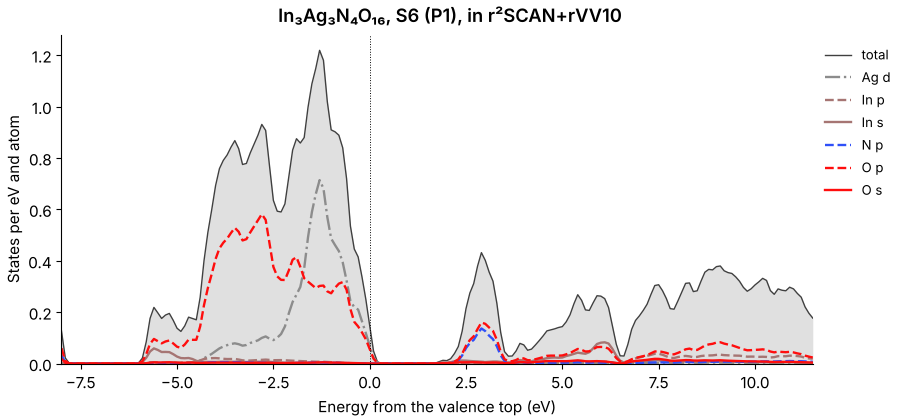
Density of states of S6, smeared by 0.1 eV. The gap on the k-mesh is 1.88 eV. The valence top has most weight on Ag d, and the conduction bottom on In s. No bands along a path were calculated for this cell of 52 atoms.

S7, an ordered state, has 52 atoms in the cell that was calculated.
Its relaxation, from the learned potential's structure, with the volume in Å³/atom, the pressure in GPa, the largest force in eV/Å and the energy in meV/atom above the last step's:
12.486 +0.74 0.339 +1.85
12.327 +1.29 0.340 +1.73
12.354 -0.09 0.181 +0.48
12.401 -0.89 0.562 +1.33
12.406 -0.34 0.157 +0.32
12.399 -0.27 0.174 +0.42
12.380 -0.18 0.189 +0.08
12.378 -0.12 0.074 +0.16
12.390 -0.13 0.060 +0.03
12.402 -0.26 0.111 +0.13
12.383 -0.24 0.068 +0.01
12.378 -0.15 0.025 0.00
Relaxed:
P1; a 6.793, b 9.426, c 10.408, α 83.7, β 81.0, γ 78.9
In 0.086 0.262 0.592
In 0.751 0.550 0.638
In 0.922 0.907 0.619
In 0.592 0.269 0.555
In 0.249 0.547 0.654
In 0.424 0.906 0.613
Ag 0.885 0.457 0.281
Ag 0.037 0.354 0.938
Ag 0.542 0.925 0.110
Ag 0.317 0.456 0.283
Ag 0.558 0.359 0.926
Ag 0.966 0.913 0.120
N 0.153 0.161 0.228
N 0.198 0.611 0.007
N 0.376 0.087 0.849
N 0.981 0.728 0.384
N 0.649 0.175 0.249
N 0.693 0.612 0.016
N 0.883 0.078 0.855
N 0.476 0.724 0.377
O 0.127 0.622 0.903
O 0.704 0.768 0.644
O 0.920 0.708 0.281
O 0.142 0.045 0.585
O 0.210 0.034 0.195
O 0.000 0.852 0.404
O 0.245 0.483 0.065
O 0.741 0.705 0.077
O 0.878 0.949 0.838
O 0.446 0.115 0.946
O 0.005 0.442 0.722
O 0.029 0.249 0.165
O 0.025 0.620 0.464
O 0.837 0.373 0.508
O 0.303 0.192 0.774
O 0.215 0.201 0.322
O 0.622 0.643 0.913
O 0.207 0.765 0.644
O 0.410 0.704 0.277
O 0.640 0.050 0.586
O 0.748 0.058 0.286
O 0.492 0.850 0.398
O 0.723 0.481 0.066
O 0.226 0.717 0.058
O 0.378 0.958 0.830
O 0.940 0.106 0.956
O 0.520 0.436 0.711
O 0.575 0.192 0.145
O 0.531 0.616 0.456
O 0.312 0.378 0.515
O 0.828 0.180 0.773
O 0.622 0.282 0.319
In has 4 to 6 O at 2.01–2.42 Å (uncounted ones from 2.52); Ag has 4 to 7 O at 2.27–2.82 Å (uncounted ones from 2.76); N has 3 O at 1.23–1.29 Å.
By those neighbours, the In polyhedra share corners and edges with one another and form sheets; the Ag polyhedra share corners and edges with one another and form sheets; no two N share an anion. All the bonds between cations and anions together form a three-dimensional network.

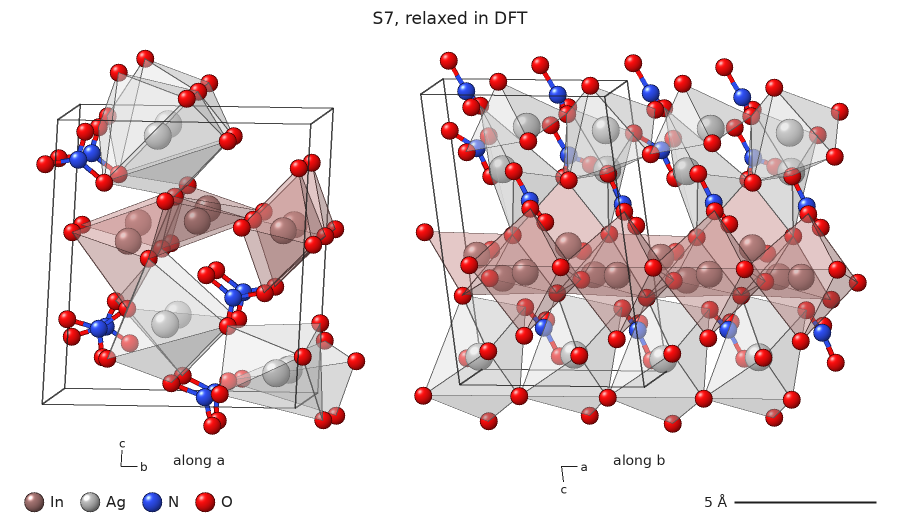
S7, relaxed in DFT, seen along a (left) and along b (right), with its conventional cell outlined. Polyhedra are drawn round In and Ag.

Volume 12.38 Å³/atom. Energy 0.0 meV/atom above DFT's lowest, where the learned potential had +2.5 above its own lowest of these.
On the final k-mesh, 4×3×3, the largest force is 0.025 eV/Å.
The gap is 1.79 eV, and the smallest direct one 1.86 eV.
The valence top lies at k = (0.500, -0.333, 0.333) in the calculated cell's axes, and is 57% Ag d and 40% O p. Its inverse masses along x, y and z are 0.15, 0.11 and 0.24 per electron mass.
The conduction bottom lies at k = (0.000, 0.000, 0.000) in the calculated cell's axes, and is 50% In s, 20% O s, 16% O p, 5% N p and 4% Ag s. Its inverse masses along x, y and z are 1.82, 2.61 and 0.50 per electron mass.
The relaxation and the bands in r²SCAN+rVV10 took 16387 s on 16 CPU cores (AMD EPYC).
In our DFT code, on that code's own k-mesh, r²SCAN without rVV10 gives a gap of 1.84 eV and the hybrid with 27.7% exact exchange 4.40 eV. That share is 1/ε∞, with ε∞ = 3.61 from r²SCAN's linear response for this state. Adding the shift gives 4.35 eV.
The density of states per eV and atom, smeared by 0.1 eV, against the energy in eV from the valence top. An orbital's share counts only what lies in the atoms' spheres. Energies with no states are left out. Columns: total, N p, O p, Ag d, In s, In p.
-8.0: 0.21 0.06 0.10 0.00 0.00 0.00
-5.8: 0.06 0.00 0.03 0.00 0.02 0.00
-5.6: 0.17 0.00 0.07 0.00 0.05 0.00
-5.4: 0.20 0.00 0.09 0.00 0.05 0.00
-5.2: 0.20 0.00 0.09 0.00 0.05 0.00
-5.0: 0.13 0.00 0.06 0.00 0.03 0.00
-4.8: 0.15 0.00 0.08 0.00 0.02 0.00
-4.6: 0.37 0.00 0.20 0.02 0.02 0.01
-4.4: 0.49 0.00 0.29 0.02 0.01 0.02
-4.2: 0.46 0.00 0.27 0.02 0.01 0.02
-4.0: 0.60 0.01 0.35 0.04 0.01 0.02
-3.8: 0.82 0.01 0.48 0.08 0.01 0.02
-3.6: 0.76 0.01 0.45 0.08 0.00 0.01
-3.4: 0.75 0.00 0.46 0.07 0.00 0.01
-3.2: 0.85 0.00 0.53 0.08 0.01 0.01
-3.0: 0.81 0.00 0.51 0.08 0.01 0.02
-2.8: 0.80 0.00 0.49 0.08 0.01 0.02
-2.6: 0.73 0.00 0.44 0.10 0.01 0.02
-2.4: 0.69 0.00 0.38 0.14 0.00 0.02
-2.2: 0.82 0.00 0.38 0.25 0.00 0.01
-2.0: 0.83 0.00 0.38 0.27 0.00 0.01
-1.8: 0.83 0.00 0.36 0.30 0.00 0.01
-1.6: 0.98 0.00 0.30 0.50 0.00 0.01
-1.4: 1.27 0.00 0.31 0.75 0.00 0.01
-1.2: 1.20 0.00 0.40 0.59 0.00 0.01
-1.0: 0.86 0.00 0.33 0.38 0.00 0.00
-0.8: 0.60 0.00 0.21 0.30 0.00 0.00
-0.6: 0.45 0.00 0.15 0.24 0.00 0.00
-0.4: 0.49 0.00 0.17 0.25 0.00 0.00
-0.2: 0.44 0.00 0.17 0.22 0.00 0.00
0.0: 0.25 0.00 0.09 0.12 0.00 0.00
0.2: 0.01 0.00 0.00 0.01 0.00 0.00
1.8: 0.01 0.00 0.00 0.00 0.00 0.00
2.0: 0.03 0.00 0.01 0.00 0.01 0.00
2.2: 0.11 0.03 0.03 0.00 0.01 0.00
2.4: 0.26 0.08 0.09 0.00 0.01 0.00
2.6: 0.30 0.09 0.11 0.00 0.01 0.00
2.8: 0.15 0.04 0.05 0.00 0.01 0.00
3.0: 0.22 0.06 0.08 0.00 0.01 0.00
3.2: 0.36 0.11 0.14 0.01 0.01 0.00
3.4: 0.21 0.06 0.08 0.00 0.01 0.00
3.6: 0.06 0.01 0.02 0.00 0.01 0.00
3.8: 0.08 0.01 0.02 0.00 0.02 0.00
4.0: 0.09 0.01 0.03 0.00 0.01 0.00
4.2: 0.11 0.01 0.03 0.00 0.02 0.00
4.4: 0.14 0.01 0.03 0.00 0.01 0.00
4.6: 0.14 0.00 0.04 0.00 0.02 0.00
4.8: 0.11 0.00 0.03 0.00 0.02 0.00
5.0: 0.15 0.00 0.04 0.00 0.03 0.00
5.2: 0.15 0.00 0.04 0.00 0.03 0.00
5.4: 0.13 0.00 0.03 0.00 0.04 0.00
5.6: 0.19 0.00 0.04 0.00 0.06 0.01
5.8: 0.23 0.00 0.05 0.00 0.07 0.01
6.0: 0.20 0.00 0.05 0.00 0.06 0.00
6.2: 0.19 0.00 0.05 0.00 0.06 0.00
6.4: 0.12 0.00 0.02 0.00 0.02 0.00
6.6: 0.13 0.00 0.02 0.00 0.01 0.01
6.8: 0.15 0.00 0.02 0.00 0.01 0.02
7.0: 0.15 0.00 0.02 0.00 0.00 0.02
7.2: 0.23 0.00 0.03 0.00 0.01 0.03
7.4: 0.25 0.00 0.04 0.00 0.01 0.03
7.6: 0.20 0.00 0.03 0.00 0.01 0.02
7.8: 0.26 0.00 0.05 0.00 0.01 0.03
8.0: 0.29 0.00 0.05 0.00 0.01 0.03
8.2: 0.29 0.00 0.05 0.00 0.01 0.03
8.4: 0.24 0.00 0.04 0.00 0.01 0.02
8.6: 0.26 0.00 0.05 0.00 0.01 0.03
8.8: 0.27 0.00 0.06 0.00 0.01 0.03
9.0: 0.29 0.00 0.06 0.00 0.01 0.03
9.2: 0.39 0.01 0.08 0.00 0.01 0.05
9.4: 0.42 0.01 0.09 0.00 0.01 0.06
9.6: 0.37 0.01 0.08 0.00 0.01 0.04
9.8: 0.32 0.01 0.07 0.00 0.01 0.03
10.0: 0.32 0.01 0.06 0.00 0.01 0.03
10.2: 0.37 0.01 0.06 0.00 0.01 0.03
10.4: 0.33 0.01 0.05 0.00 0.01 0.03
10.6: 0.29 0.01 0.04 0.00 0.00 0.03
10.8: 0.29 0.01 0.04 0.00 0.00 0.03
11.0: 0.25 0.01 0.04 0.00 0.00 0.02
11.2: 0.24 0.01 0.04 0.00 0.00 0.03

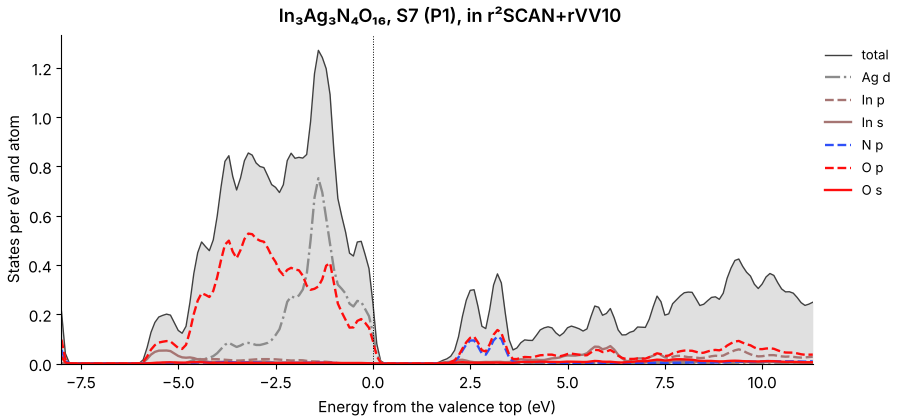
Density of states of S7, smeared by 0.1 eV. The gap on the k-mesh is 1.79 eV. The valence top has most weight on Ag d, and the conduction bottom on In s. No bands along a path were calculated for this cell of 52 atoms.

S8, an ordered state, has 52 atoms in the cell that was calculated.
Its relaxation, from the learned potential's structure, with the volume in Å³/atom, the pressure in GPa, the largest force in eV/Å and the energy in meV/atom above the last step's:
12.882 +0.75 0.387 +1.69
12.657 +1.50 0.399 +1.74
12.773 +0.22 0.240 +0.53
12.713 -0.37 0.310 +0.85
12.742 -0.10 0.173 +0.40
12.753 -0.32 0.237 +0.45
12.775 -0.18 0.167 +0.19
12.721 +0.01 0.203 +0.38
12.742 -0.09 0.136 +0.16
12.720 -0.06 0.133 +0.18
12.747 -0.13 0.236 +0.09
12.754 -0.07 0.082 +0.10
12.751 -0.13 0.100 +0.02
12.753 -0.15 0.067 +0.01
12.736 -0.11 0.041 0.00
The relaxation didn't finish. Its last structure:
P1; a 5.968, b 10.494, c 11.292, α 70.5, β 83.6, γ 88.9
In 0.643 0.611 0.784
In 0.746 0.296 0.845
In 0.274 0.133 0.769
In 0.680 0.935 0.856
In 0.150 0.837 0.750
In 0.198 0.482 0.739
Ag 0.460 0.074 0.168
Ag 0.039 0.487 0.287
Ag 0.877 0.192 0.593
Ag 0.440 0.674 0.375
Ag 0.657 0.980 0.541
Ag 0.895 0.544 0.040
N 0.407 0.343 0.486
N 0.730 0.815 0.143
N 0.254 0.766 0.056
N 0.921 0.629 0.504
N 0.171 0.892 0.458
N 0.380 0.410 0.045
N 0.018 0.132 0.071
N 0.729 0.247 0.301
O 0.903 0.473 0.861
O 0.481 0.247 0.576
O 0.568 0.129 0.851
O 0.655 0.863 0.227
O 0.210 0.335 0.463
O 0.437 0.316 0.004
O 0.535 0.440 0.424
O 0.702 0.692 0.161
O 0.538 0.442 0.735
O 0.064 0.300 0.733
O 0.175 0.726 0.976
O 0.114 0.583 0.536
O 0.203 0.709 0.171
O 0.862 0.625 0.405
O 0.157 0.108 0.991
O 0.799 0.683 0.572
O 0.996 0.017 0.763
O 0.375 0.862 0.465
O 0.317 0.669 0.739
O 0.484 0.523 0.000
O 0.065 0.931 0.546
O 0.833 0.892 0.041
O 0.069 0.883 0.373
O 0.218 0.393 0.128
O 0.439 0.961 0.727
O 0.811 0.760 0.822
O 0.063 0.113 0.179
O 0.883 0.257 0.366
O 0.824 0.179 0.042
O 0.694 0.341 0.205
O 0.385 0.868 0.019
O 0.610 0.139 0.337
In has 5 or 6 O at 2.04–2.46 Å (uncounted ones from 2.45); Ag has 4 to 7 O at 2.29–2.81 Å; N has 3 O at 1.22–1.30 Å.
By those neighbours, the In polyhedra share corners and edges with one another and form sheets; the Ag polyhedra share corners and edges with one another and form chains; no two N share an anion. All the bonds between cations and anions together form a three-dimensional network.

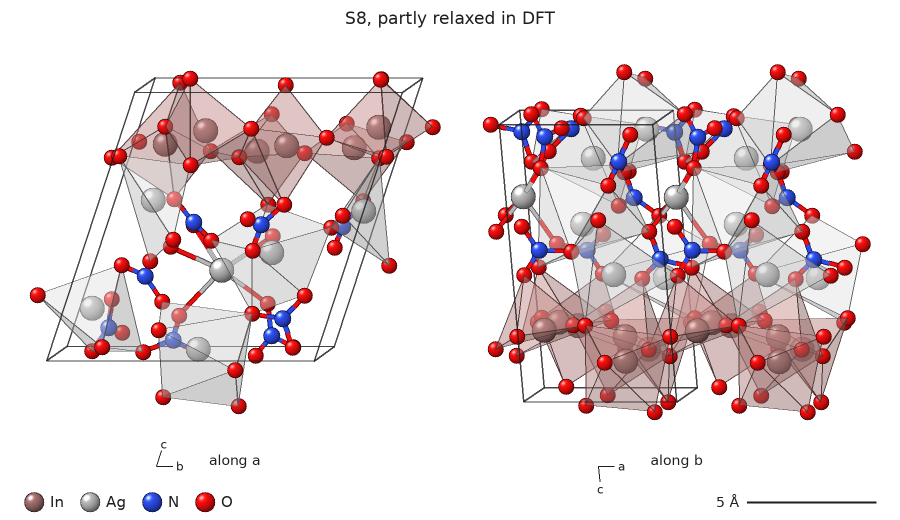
S8, partly relaxed in DFT, seen along a (left) and along b (right), with its conventional cell outlined. Polyhedra are drawn round In and Ag where four to nine neighbours enclose it.

Volume 12.74 Å³/atom. Energy +2.2 meV/atom above DFT's lowest, where the learned potential had +2.6 above its own lowest of these.
On the final k-mesh, 4×3×2, the largest force is 0.043 eV/Å.
The gap is 1.88 eV, and the smallest direct one 1.92 eV.
The valence top lies at k = (0.000, 0.333, 0.500) in the calculated cell's axes, and is 52% Ag d and 45% O p. Its inverse masses along x, y and z are 0.41, 0.05 and 0.18 per electron mass.
The conduction bottom lies at k = (0.000, 0.000, 0.000) in the calculated cell's axes, and is 49% In s, 22% O s, 12% O p, 6% Ag s and 4% N p. Its inverse masses along x, y and z are 2.29, 2.36 and 0.70 per electron mass.
The relaxation and the bands in r²SCAN+rVV10 took 21742 s on 16 CPU cores (AMD EPYC).
In our DFT code, on that code's own k-mesh, r²SCAN without rVV10 gives a gap of 1.92 eV and the hybrid with 27.7% exact exchange 4.37 eV. That share is 1/ε∞, with ε∞ = 3.61 from r²SCAN's linear response for S7, since this one's own ε∞ wasn't calculated. Adding the shift gives 4.32 eV.
The density of states per eV and atom, smeared by 0.1 eV, against the energy in eV from the valence top. An orbital's share counts only what lies in the atoms' spheres. Energies with no states are left out. Columns: total, N p, O p, Ag d, In s.
-8.0: 0.22 0.05 0.10 0.00 0.00
-7.8: 0.02 0.00 0.01 0.00 0.00
-5.8: 0.04 0.00 0.02 0.00 0.01
-5.6: 0.20 0.00 0.09 0.00 0.05
-5.4: 0.21 0.00 0.09 0.00 0.05
-5.2: 0.20 0.00 0.09 0.00 0.04
-5.0: 0.16 0.00 0.08 0.00 0.03
-4.8: 0.17 0.00 0.09 0.00 0.02
-4.6: 0.18 0.00 0.10 0.01 0.02
-4.4: 0.27 0.00 0.15 0.01 0.01
-4.2: 0.52 0.00 0.30 0.03 0.01
-4.0: 0.71 0.01 0.42 0.05 0.01
-3.8: 0.71 0.01 0.42 0.05 0.01
-3.6: 0.82 0.01 0.50 0.07 0.01
-3.4: 0.85 0.00 0.52 0.08 0.01
-3.2: 0.84 0.00 0.51 0.08 0.01
-3.0: 0.85 0.00 0.52 0.10 0.01
-2.8: 0.85 0.00 0.51 0.11 0.01
-2.6: 0.77 0.00 0.45 0.12 0.01
-2.4: 0.78 0.00 0.42 0.16 0.00
-2.2: 0.74 0.00 0.38 0.18 0.00
-2.0: 0.79 0.00 0.36 0.24 0.00
-1.8: 0.91 0.00 0.35 0.37 0.00
-1.6: 1.08 0.00 0.32 0.56 0.00
-1.4: 1.19 0.00 0.30 0.69 0.00
-1.2: 1.01 0.00 0.31 0.53 0.00
-1.0: 0.85 0.00 0.28 0.42 0.00
-0.8: 0.75 0.00 0.28 0.35 0.00
-0.6: 0.71 0.00 0.28 0.32 0.00
-0.4: 0.50 0.00 0.20 0.23 0.00
-0.2: 0.29 0.00 0.11 0.14 0.00
0.0: 0.13 0.00 0.05 0.06 0.00
0.2: 0.01 0.00 0.00 0.00 0.00
1.8: 0.01 0.00 0.00 0.00 0.00
2.0: 0.01 0.00 0.00 0.00 0.00
2.2: 0.06 0.01 0.01 0.00 0.01
2.4: 0.17 0.05 0.06 0.00 0.01
2.6: 0.25 0.07 0.08 0.00 0.01
2.8: 0.37 0.11 0.13 0.01 0.01
3.0: 0.35 0.11 0.13 0.01 0.01
3.2: 0.21 0.06 0.08 0.00 0.01
3.4: 0.23 0.07 0.09 0.00 0.01
3.6: 0.06 0.01 0.02 0.00 0.00
3.8: 0.07 0.01 0.02 0.00 0.01
4.0: 0.09 0.00 0.02 0.00 0.01
4.2: 0.10 0.00 0.02 0.00 0.01
4.4: 0.11 0.00 0.03 0.00 0.01
4.6: 0.08 0.00 0.02 0.00 0.01
4.8: 0.16 0.00 0.04 0.00 0.03
5.0: 0.15 0.00 0.03 0.00 0.02
5.2: 0.20 0.00 0.04 0.00 0.04
5.4: 0.19 0.00 0.04 0.00 0.04
5.6: 0.16 0.00 0.04 0.00 0.03
5.8: 0.13 0.00 0.03 0.00 0.04
6.0: 0.22 0.00 0.05 0.00 0.08
6.2: 0.24 0.00 0.06 0.00 0.08
6.4: 0.19 0.00 0.04 0.00 0.05
6.6: 0.14 0.00 0.02 0.00 0.01
6.8: 0.19 0.00 0.03 0.00 0.01
7.0: 0.13 0.00 0.02 0.00 0.01
7.2: 0.24 0.00 0.04 0.00 0.01
7.4: 0.25 0.00 0.04 0.00 0.01
7.6: 0.22 0.00 0.03 0.00 0.01
7.8: 0.20 0.00 0.03 0.00 0.01
8.0: 0.28 0.01 0.05 0.00 0.01
8.2: 0.29 0.01 0.05 0.00 0.01
8.4: 0.29 0.01 0.05 0.00 0.01
8.6: 0.32 0.01 0.06 0.00 0.01
8.8: 0.34 0.01 0.07 0.00 0.01
9.0: 0.38 0.01 0.08 0.00 0.01
9.2: 0.35 0.01 0.07 0.00 0.01
9.4: 0.33 0.01 0.07 0.00 0.01
9.6: 0.32 0.01 0.07 0.00 0.01
9.8: 0.29 0.01 0.06 0.00 0.01
10.0: 0.28 0.01 0.05 0.00 0.01
10.2: 0.31 0.01 0.05 0.00 0.01
10.4: 0.33 0.01 0.05 0.00 0.01
10.6: 0.33 0.01 0.05 0.00 0.01
10.8: 0.29 0.01 0.04 0.00 0.00
11.0: 0.27 0.01 0.04 0.00 0.00
11.2: 0.24 0.01 0.03 0.00 0.00
11.4: 0.24 0.01 0.03 0.00 0.00

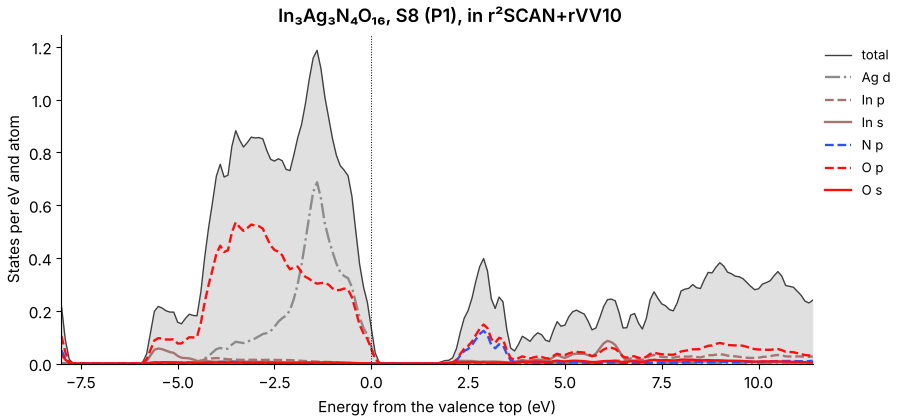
Density of states of S8, smeared by 0.1 eV. The gap on the k-mesh is 1.88 eV. The valence top has most weight on Ag d, and the conduction bottom on In s. No bands along a path were calculated for this cell of 52 atoms.
